# The electronic structure of Rb3Li2Tl2Ag2Sb9O27, state by state

The nominal charges in Rb3Li2Tl2Ag2Sb9O27 are Rb +1, Li +1, Tl +1, Ag +1, Sb +5 and O -2. A search with a learned interatomic potential found its low states, of which a few were chosen to stand for the rest. The states were relaxed in DFT (VASP 6.6.1, r²SCAN+rVV10, PAW, a cutoff of 600 eV, no spin-orbit coupling and no U), keeping their symmetry. They were picked by the potential's energies, as the lowest states of the close polymorphs and of some unlike ones, with samples of the orderings, so some low states are left out. The relaxations used a coarser k-mesh than the final energies and bands. A structure is given by its space group, its conventional cell in Å and degrees, and one atom of each site, with its Wyckoff position and fractional coordinates. Wave vectors and meshes refer to the primitive cell that was calculated, which isn't always the one printed. An atom's neighbours are those within 1.2 times the distance of its nearest, with each distance scaled by the two atoms' covalent radii, and any within the sum of those radii.

F1-1, one ordering of polymorph F1, has 45 atoms in the cell that was calculated.
Its relaxation, from the learned potential's structure, with the volume in Å³/atom, the pressure in GPa, the largest force in eV/Å and the energy in meV/atom above the last step's:
14.056 +2.76 0.380 +2.70
14.239 +0.15 0.028 +0.02
14.239 +0.15 0.029 +0.02
14.246 +0.02 0.026 0.00
Relaxed:
P1; a 8.043, b 8.228, c 10.565, α 72.9, β 85.2, γ 73.6
Rb 0.494 0.606 0.494
Rb 0.296 0.203 0.713
Rb 0.749 0.471 0.236
Li 0.689 0.994 0.562
Li 0.333 0.175 0.393
Tl 0.013 0.343 0.969
Tl 0.767 0.953 0.252
Ag 0.979 0.844 0.039
Ag 0.191 0.750 0.821
Sb 0.451 0.875 0.034
Sb 0.686 0.751 0.823
Sb 0.917 0.630 0.604
Sb 0.123 0.531 0.374
Sb 0.343 0.430 0.144
Sb 0.574 0.311 0.930
Sb 0.805 0.191 0.716
Sb 0.017 0.080 0.487
Sb 0.220 0.982 0.251
O 0.196 0.987 0.062
O 0.468 0.863 0.225
O 0.465 0.117 0.959
O 0.432 0.848 0.853
O 0.708 0.777 0.004
O 0.689 0.000 0.735
O 0.665 0.740 0.637
O 0.943 0.663 0.782
O 0.910 0.884 0.512
O 0.873 0.611 0.424
O 0.163 0.550 0.554
O 0.131 0.775 0.298
O 0.092 0.540 0.182
O 0.371 0.411 0.340
O 0.420 0.639 0.107
O 0.329 0.459 0.950
O 0.586 0.285 0.123
O 0.685 0.505 0.906
O 0.572 0.350 0.736
O 0.815 0.146 0.913
O 0.920 0.382 0.696
O 0.778 0.224 0.519
O 0.038 0.033 0.684
O 0.117 0.282 0.456
O 0.984 0.124 0.291
O 0.258 0.953 0.447
O 0.292 0.200 0.214
Rb has 8 or 9 O at 2.76–3.36 Å (uncounted ones from 3.43); Li has 4 O at 1.85–2.12 Å; Tl has 6 O at 2.64–2.94 Å; Ag has 4 O at 2.37–2.49 Å; Sb has 6 O at 1.92–2.05 Å.
By those neighbours, the Rb polyhedra share edges and faces with one another and form isolated groups; no two Li share an anion; no two Tl share an anion; no two Ag share an anion; the Sb polyhedra share corners and edges with one another and form sheets. All the bonds between cations and anions together form a three-dimensional network.

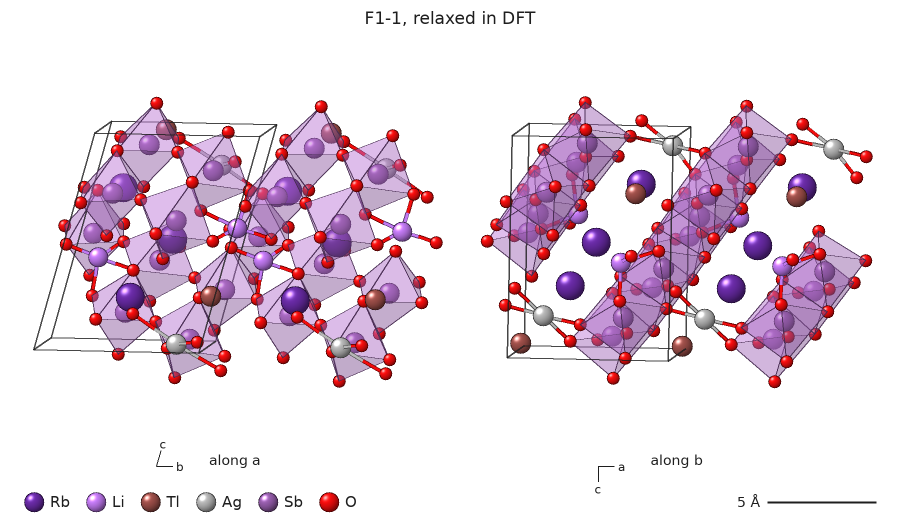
F1-1, relaxed in DFT, seen along a (left) and along b (right), with its conventional cell outlined. Polyhedra are drawn round Sb, and the bonds of Rb and Tl are left out.

Volume 14.25 Å³/atom. Energy 0.0 meV/atom above DFT's lowest, where the learned potential had 0.0 above its own lowest of these.
On the final k-mesh, 3×3×3, the largest force is 0.009 eV/Å.
The gap is 1.62 eV, and direct.
The valence top lies at k = (0.000, 0.000, 0.000) in the calculated cell's axes, and is 57% Ag d and 39% O p. Its inverse masses along x, y and z are 0.32, 0.39 and 0.03 per electron mass.
The conduction bottom lies at k = (0.000, 0.000, 0.000) in the calculated cell's axes, and is 32% Sb s, 30% O p, 14% O s, 10% Tl s and 4% Ag s. Its inverse masses along x, y and z are 1.38, 1.46 and 1.29 per electron mass.
The relaxation and the bands in r²SCAN+rVV10 took 25777 s on 16 CPU cores (AMD EPYC), not counting earlier runs of it.
In our DFT code, on that code's own k-mesh, r²SCAN without rVV10 gives a gap of 1.66 eV and the hybrid with 25.4% exact exchange 3.80 eV. That share is 1/ε∞, with ε∞ = 3.94 from r²SCAN's linear response for this state. Adding the shift gives 3.76 eV.
The bands nearest the valence top, in eV from it:
Γ: -1.17 -1.05 -0.96 -0.85 -0.81 -0.43 -0.36 0.00 1.62 3.03 3.48 3.60 4.00 4.27 4.45 4.51
X: -1.12 -1.07 -1.03 -0.90 -0.70 -0.41 -0.38 -0.01 1.93 2.43 3.33 4.01 4.18 4.21 4.34 4.50
Y: -1.12 -1.07 -0.97 -0.79 -0.65 -0.46 -0.44 -0.07 2.32 2.52 3.09 3.69 3.97 4.04 4.14 4.47
Z: -1.06 -1.06 -0.97 -0.89 -0.60 -0.46 -0.44 -0.10 2.40 2.67 3.07 3.73 3.82 3.99 4.07 4.39
R: -1.08 -1.00 -0.94 -0.85 -0.55 -0.47 -0.41 -0.16 2.72 2.83 3.06 3.31 3.69 3.86 4.05 4.17
T: -1.07 -1.03 -1.00 -0.81 -0.54 -0.45 -0.40 -0.15 2.78 3.02 3.12 3.36 3.42 3.64 3.86 4.22
U: -1.11 -1.05 -0.95 -0.92 -0.58 -0.50 -0.44 -0.09 2.29 3.17 3.25 3.31 3.50 3.85 4.02 4.12
V: -1.11 -1.05 -0.96 -0.77 -0.66 -0.44 -0.36 -0.07 2.03 2.73 3.21 3.56 3.89 4.14 4.25 4.42
0.2 of the way from Γ to X: -1.17 -1.05 -0.96 -0.86 -0.80 -0.43 -0.36 0.00 1.64 2.98 3.40 3.71 4.00 4.27 4.44 4.51
0.4 of the way from Γ to X: -1.15 -1.06 -0.97 -0.88 -0.77 -0.42 -0.36 0.00 1.70 2.85 3.34 3.86 4.00 4.28 4.41 4.52
0.6 of the way from Γ to X: -1.14 -1.07 -0.99 -0.89 -0.73 -0.42 -0.37 0.00 1.78 2.67 3.33 3.99 4.01 4.29 4.36 4.52
0.8 of the way from Γ to X: -1.12 -1.07 -1.01 -0.89 -0.71 -0.41 -0.38 0.00 1.88 2.51 3.33 4.01 4.11 4.27 4.34 4.51
0.2 of the way from Y to Γ: -1.10 -1.07 -0.97 -0.81 -0.66 -0.46 -0.43 -0.07 2.15 2.71 3.08 3.71 3.94 4.06 4.17 4.49
0.4 of the way from Y to Γ: -1.10 -1.06 -0.97 -0.83 -0.70 -0.46 -0.41 -0.05 1.93 2.95 3.07 3.75 3.91 4.11 4.24 4.51
0.6 of the way from Y to Γ: -1.14 -1.05 -0.97 -0.85 -0.76 -0.45 -0.39 -0.02 1.77 3.05 3.18 3.75 3.91 4.18 4.34 4.51
0.8 of the way from Y to Γ: -1.16 -1.05 -0.97 -0.85 -0.80 -0.44 -0.37 -0.01 1.66 3.03 3.37 3.68 3.97 4.24 4.42 4.51
0.2 of the way from Γ to Z: -1.15 -1.07 -0.97 -0.86 -0.78 -0.45 -0.36 -0.01 1.66 3.02 3.49 3.64 3.94 4.18 4.40 4.50
0.4 of the way from Γ to Z: -1.12 -1.08 -0.98 -0.87 -0.71 -0.47 -0.37 -0.03 1.77 3.00 3.53 3.73 3.76 4.06 4.27 4.37
0.6 of the way from Γ to Z: -1.12 -1.07 -0.98 -0.87 -0.65 -0.49 -0.39 -0.07 1.95 2.98 3.39 3.60 3.90 4.01 4.13 4.21
0.8 of the way from Γ to Z: -1.09 -1.05 -0.97 -0.89 -0.61 -0.48 -0.42 -0.09 2.20 2.87 3.13 3.67 3.90 4.00 4.10 4.20
0.2 of the way from R to Γ: -1.10 -1.02 -0.91 -0.87 -0.56 -0.46 -0.41 -0.15 2.39 2.94 3.24 3.42 3.67 3.86 4.05 4.18
0.4 of the way from R to Γ: -1.12 -1.04 -0.94 -0.86 -0.61 -0.46 -0.41 -0.11 2.05 2.98 3.39 3.61 3.79 3.83 4.11 4.26
0.6 of the way from R to Γ: -1.11 -1.05 -0.99 -0.85 -0.68 -0.45 -0.40 -0.06 1.80 3.00 3.50 3.58 3.81 4.10 4.27 4.42
0.8 of the way from R to Γ: -1.16 -1.05 -0.97 -0.86 -0.76 -0.44 -0.37 -0.02 1.67 3.02 3.49 3.60 3.91 4.20 4.44 4.53
0.2 of the way from Γ to T: -1.16 -1.06 -0.99 -0.85 -0.77 -0.44 -0.37 -0.01 1.68 3.02 3.37 3.75 3.93 4.19 4.42 4.53
0.4 of the way from Γ to T: -1.11 -1.06 -1.00 -0.84 -0.69 -0.45 -0.39 -0.05 1.85 3.02 3.26 3.72 4.00 4.09 4.27 4.36
0.6 of the way from Γ to T: -1.13 -1.05 -0.93 -0.86 -0.61 -0.45 -0.40 -0.10 2.13 3.03 3.21 3.54 3.85 4.03 4.04 4.33
0.8 of the way from Γ to T: -1.10 -1.04 -0.94 -0.84 -0.56 -0.45 -0.40 -0.14 2.49 3.04 3.24 3.33 3.65 3.71 3.90 4.25
0.2 of the way from U to Γ: -1.11 -1.05 -0.96 -0.92 -0.59 -0.49 -0.42 -0.08 2.20 3.13 3.24 3.41 3.60 3.86 4.02 4.16
0.4 of the way from U to Γ: -1.11 -1.07 -0.95 -0.91 -0.64 -0.48 -0.40 -0.06 2.00 3.07 3.27 3.59 3.77 3.88 4.11 4.25
0.6 of the way from U to Γ: -1.12 -1.08 -0.95 -0.91 -0.69 -0.47 -0.37 -0.03 1.80 3.04 3.33 3.74 3.80 4.03 4.28 4.38
0.8 of the way from U to Γ: -1.16 -1.06 -0.96 -0.89 -0.76 -0.44 -0.36 -0.01 1.67 3.03 3.42 3.66 3.94 4.18 4.42 4.49
0.2 of the way from Γ to V: -1.16 -1.05 -0.96 -0.85 -0.80 -0.44 -0.37 -0.01 1.65 2.98 3.50 3.59 3.97 4.26 4.42 4.50
0.4 of the way from Γ to V: -1.13 -1.05 -0.96 -0.83 -0.73 -0.44 -0.39 -0.03 1.73 2.89 3.52 3.56 3.92 4.23 4.36 4.46
0.6 of the way from Γ to V: -1.10 -1.05 -0.96 -0.81 -0.67 -0.43 -0.41 -0.04 1.85 2.80 3.41 3.57 3.90 4.18 4.31 4.42
0.8 of the way from Γ to V: -1.10 -1.05 -0.96 -0.79 -0.65 -0.44 -0.38 -0.06 1.98 2.75 3.28 3.56 3.89 4.15 4.27 4.42
The density of states per eV and atom, smeared by 0.1 eV, against the energy in eV from the valence top. An orbital's share counts only what lies in the atoms' spheres. Energies with no states are left out. Columns: total, O p, Rb d, Ag d, Sb s, Sb p, Sb d.
-8.0: 0.10 0.03 0.00 0.00 0.02 0.01 0.00
-7.8: 0.10 0.04 0.00 0.00 0.02 0.01 0.00
-7.6: 0.10 0.04 0.00 0.00 0.02 0.01 0.00
-7.4: 0.11 0.04 0.00 0.00 0.02 0.01 0.00
-7.2: 0.07 0.03 0.00 0.00 0.01 0.01 0.00
-7.0: 0.02 0.01 0.00 0.00 0.00 0.01 0.00
-6.8: 0.01 0.01 0.00 0.00 0.00 0.00 0.00
-6.6: 0.15 0.07 0.00 0.00 0.01 0.03 0.00
-6.4: 0.23 0.11 0.00 0.00 0.01 0.05 0.00
-6.2: 0.22 0.10 0.00 0.00 0.01 0.04 0.00
-6.0: 0.35 0.17 0.00 0.00 0.01 0.06 0.00
-5.8: 0.44 0.21 0.00 0.01 0.01 0.07 0.01
-5.6: 0.51 0.24 0.00 0.01 0.00 0.08 0.01
-5.4: 0.60 0.30 0.00 0.01 0.00 0.10 0.01
-5.2: 0.44 0.22 0.00 0.00 0.00 0.06 0.01
-5.0: 0.39 0.19 0.00 0.01 0.00 0.05 0.01
-4.8: 0.45 0.22 0.00 0.01 0.00 0.05 0.01
-4.6: 0.43 0.23 0.00 0.01 0.00 0.05 0.01
-4.4: 0.38 0.22 0.00 0.01 0.00 0.05 0.01
-4.2: 0.45 0.25 0.00 0.01 0.00 0.04 0.02
-4.0: 0.42 0.23 0.00 0.01 0.00 0.02 0.02
-3.8: 0.42 0.23 0.00 0.01 0.00 0.02 0.02
-3.6: 0.44 0.24 0.00 0.03 0.00 0.02 0.01
-3.4: 0.49 0.27 0.00 0.04 0.00 0.02 0.02
-3.2: 0.60 0.33 0.00 0.07 0.00 0.01 0.02
-3.0: 0.74 0.40 0.00 0.10 0.00 0.01 0.03
-2.8: 0.86 0.47 0.00 0.12 0.00 0.01 0.04
-2.6: 1.01 0.57 0.00 0.14 0.00 0.01 0.04
-2.4: 1.18 0.69 0.00 0.16 0.00 0.01 0.05
-2.2: 1.14 0.71 0.00 0.12 0.00 0.01 0.04
-2.0: 1.12 0.70 0.00 0.12 0.00 0.01 0.03
-1.8: 1.11 0.58 0.00 0.28 0.00 0.00 0.02
-1.6: 0.82 0.47 0.00 0.16 0.00 0.00 0.01
-1.4: 0.87 0.56 0.00 0.10 0.00 0.00 0.01
-1.2: 0.74 0.50 0.00 0.07 0.00 0.00 0.01
-1.0: 0.54 0.36 0.00 0.04 0.00 0.00 0.01
-0.8: 0.27 0.17 0.00 0.02 0.00 0.00 0.00
-0.6: 0.25 0.13 0.00 0.04 0.00 0.00 0.00
-0.4: 0.34 0.16 0.00 0.08 0.00 0.00 0.00
-0.2: 0.12 0.05 0.00 0.05 0.00 0.00 0.00
0.0: 0.12 0.04 0.00 0.06 0.00 0.00 0.00
0.2: 0.01 0.00 0.00 0.00 0.00 0.00 0.00
1.6: 0.01 0.00 0.00 0.00 0.00 0.00 0.00
1.8: 0.03 0.01 0.00 0.00 0.01 0.00 0.00
2.0: 0.05 0.01 0.00 0.00 0.01 0.00 0.00
2.2: 0.06 0.01 0.00 0.00 0.01 0.00 0.00
2.4: 0.06 0.02 0.00 0.00 0.01 0.00 0.00
2.6: 0.08 0.02 0.00 0.00 0.01 0.00 0.00
2.8: 0.07 0.02 0.00 0.00 0.01 0.00 0.00
3.0: 0.10 0.02 0.00 0.00 0.01 0.00 0.00
3.2: 0.14 0.03 0.00 0.00 0.02 0.00 0.00
3.4: 0.15 0.04 0.00 0.00 0.03 0.00 0.00
3.6: 0.16 0.05 0.00 0.00 0.04 0.00 0.00
3.8: 0.18 0.06 0.00 0.00 0.05 0.00 0.00
4.0: 0.27 0.09 0.00 0.00 0.07 0.01 0.00
4.2: 0.27 0.09 0.00 0.00 0.06 0.01 0.00
4.4: 0.18 0.05 0.00 0.00 0.04 0.01 0.00
4.6: 0.22 0.05 0.00 0.00 0.03 0.01 0.00
4.8: 0.20 0.06 0.00 0.00 0.04 0.01 0.00
5.0: 0.24 0.06 0.00 0.00 0.03 0.02 0.00
5.2: 0.27 0.07 0.00 0.00 0.04 0.02 0.00
5.4: 0.24 0.05 0.00 0.00 0.03 0.02 0.00
5.6: 0.19 0.03 0.00 0.00 0.02 0.02 0.00
5.8: 0.16 0.04 0.00 0.00 0.02 0.02 0.00
6.0: 0.17 0.04 0.00 0.00 0.02 0.02 0.00
6.2: 0.20 0.03 0.00 0.00 0.01 0.03 0.00
6.4: 0.19 0.03 0.00 0.00 0.01 0.03 0.00
6.6: 0.25 0.03 0.01 0.00 0.01 0.03 0.00
6.8: 0.25 0.03 0.01 0.00 0.01 0.03 0.00
7.0: 0.15 0.02 0.00 0.00 0.00 0.02 0.00
7.2: 0.20 0.02 0.01 0.00 0.00 0.03 0.00
7.4: 0.23 0.03 0.01 0.00 0.00 0.04 0.00
7.6: 0.28 0.03 0.02 0.00 0.00 0.05 0.00
7.8: 0.24 0.03 0.02 0.00 0.00 0.04 0.00
8.0: 0.33 0.04 0.03 0.00 0.00 0.06 0.00
8.2: 0.41 0.05 0.04 0.00 0.00 0.07 0.00
8.4: 0.42 0.06 0.04 0.00 0.00 0.08 0.00
8.6: 0.41 0.06 0.04 0.00 0.00 0.08 0.00
8.8: 0.41 0.06 0.04 0.00 0.00 0.08 0.00
9.0: 0.39 0.06 0.04 0.00 0.00 0.07 0.00
9.2: 0.40 0.06 0.04 0.00 0.00 0.07 0.00
9.4: 0.42 0.07 0.05 0.00 0.00 0.08 0.00
9.6: 0.43 0.07 0.05 0.00 0.00 0.08 0.00
9.8: 0.45 0.07 0.06 0.00 0.00 0.08 0.01
10.0: 0.50 0.08 0.07 0.00 0.00 0.09 0.01
10.2: 0.46 0.08 0.06 0.00 0.00 0.08 0.01
10.4: 0.50 0.08 0.06 0.00 0.00 0.09 0.01
10.6: 0.56 0.09 0.07 0.00 0.00 0.11 0.01
10.8: 0.61 0.10 0.08 0.00 0.00 0.12 0.01
11.0: 0.60 0.10 0.08 0.00 0.00 0.11 0.01
11.2: 0.63 0.10 0.10 0.00 0.00 0.12 0.01
11.4: 0.61 0.10 0.10 0.00 0.00 0.10 0.01
11.6: 0.60 0.10 0.10 0.00 0.00 0.11 0.01
11.8: 0.50 0.08 0.07 0.00 0.00 0.09 0.01
12.0: 0.40 0.06 0.05 0.00 0.00 0.06 0.01
12.2: 0.35 0.05 0.03 0.00 0.00 0.05 0.01
12.4: 0.37 0.04 0.02 0.00 0.00 0.04 0.02
12.6: 0.41 0.04 0.03 0.00 0.00 0.03 0.02
12.8: 0.39 0.04 0.03 0.00 0.00 0.03 0.03
13.0: 0.41 0.04 0.03 0.00 0.00 0.03 0.03
13.2: 0.48 0.06 0.03 0.00 0.00 0.02 0.05
13.4: 0.56 0.07 0.03 0.00 0.00 0.03 0.05
13.6: 0.52 0.06 0.03 0.00 0.00 0.03 0.05
13.8: 0.55 0.06 0.03 0.00 0.00 0.03 0.05
14.0: 0.50 0.05 0.03 0.00 0.00 0.03 0.04

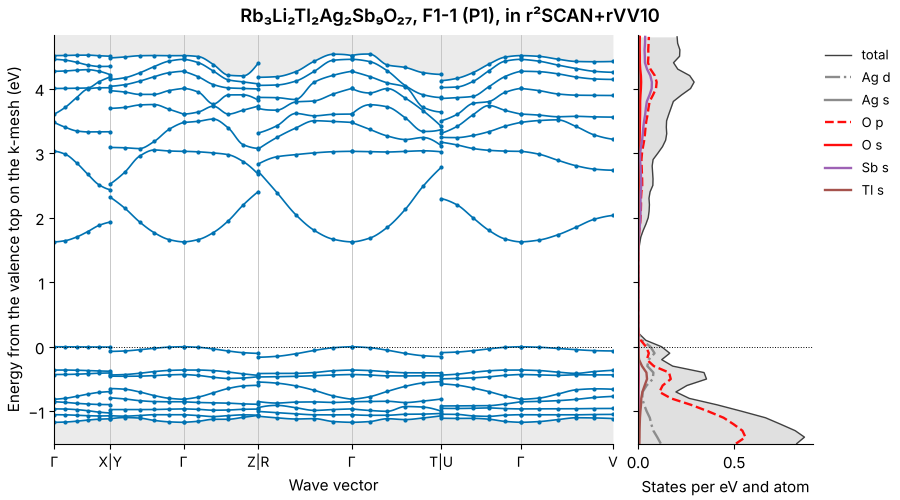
Bands and density of states of F1-1, in its cell of 45 atoms. The gap is 1.62 eV and direct. The valence top lies at Γ with most weight on Ag d, and the conduction bottom at Γ with most on Sb s. Dots are calculated levels and lines join them in order of energy; only 16 bands round the valence top were kept, and any others lie in the grey areas.

F1-12, an ordering of polymorph F1, has 45 atoms in the cell that was calculated.
Its relaxation, from the learned potential's structure, with the volume in Å³/atom, the pressure in GPa, the largest force in eV/Å and the energy in meV/atom above the last step's:
14.095 +2.85 0.364 +2.89
14.378 +1.31 0.370 +2.39
14.378 +1.32 0.370 +2.39
14.092 +2.75 0.373 +2.75
14.288 +0.03 0.049 +0.08
14.288 +0.05 0.047 +0.08
14.003 +1.68 0.062 +1.31
14.258 +0.09 0.027 0.00
Relaxed:
P1; a 8.210, b 8.220, c 10.363, α 72.7, β 85.4, γ 74.0
Rb 0.743 0.951 0.231
Rb 0.281 0.712 0.733
Rb 0.531 0.570 0.472
Li 0.099 0.798 0.082
Li 0.319 0.184 0.402
Tl 0.591 0.047 0.540
Tl 0.270 0.221 0.722
Ag 0.043 0.325 0.935
Ag 0.830 0.427 0.146
Sb 0.445 0.870 0.039
Sb 0.704 0.742 0.843
Sb 0.911 0.638 0.609
Sb 0.101 0.544 0.369
Sb 0.329 0.430 0.143
Sb 0.584 0.302 0.945
Sb 0.819 0.189 0.733
Sb 0.002 0.094 0.488
Sb 0.203 0.990 0.251
O 0.196 0.018 0.051
O 0.437 0.841 0.236
O 0.517 0.084 0.997
O 0.458 0.866 0.848
O 0.695 0.741 0.037
O 0.722 0.986 0.755
O 0.669 0.722 0.656
O 0.950 0.652 0.797
O 0.894 0.896 0.517
O 0.863 0.618 0.428
O 0.151 0.569 0.549
O 0.097 0.794 0.272
O 0.076 0.534 0.177
O 0.345 0.439 0.333
O 0.333 0.678 0.067
O 0.333 0.421 0.954
O 0.577 0.313 0.138
O 0.691 0.498 0.918
O 0.583 0.337 0.748
O 0.827 0.152 0.931
O 0.928 0.384 0.702
O 0.781 0.241 0.531
O 0.043 0.043 0.687
O 0.109 0.291 0.459
O 0.973 0.142 0.286
O 0.231 0.952 0.450
O 0.299 0.192 0.224
Rb has 7 or 9 O at 2.71–3.23 Å; Li has 4 O at 1.85–2.15 Å; Tl has 4 or 6 O at 2.41–3.03 Å; Ag has 5 or 6 O at 2.38–2.84 Å; Sb has 6 O at 1.92–2.09 Å.
By those neighbours, the Rb polyhedra share edges with one another and form isolated groups; no two Li share an anion; no two Tl share an anion; the Ag polyhedra share corners with one another and form isolated groups; the Sb polyhedra share corners and edges with one another and form sheets. All the bonds between cations and anions together form a three-dimensional network.

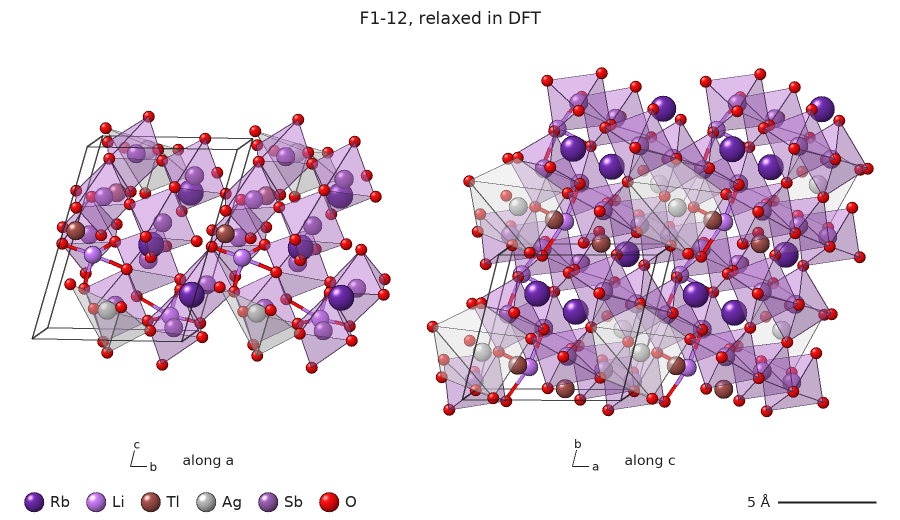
F1-12, relaxed in DFT, seen along a (left) and along c (right), with its conventional cell outlined. Polyhedra are drawn round Ag and Sb, and the bonds of Rb and Tl are left out.

Volume 14.26 Å³/atom. Energy +3.0 meV/atom above DFT's lowest, where the learned potential had +1.6 above its own lowest of these.
On the final k-mesh, 3×3×3, the largest force is 0.027 eV/Å.
The gap is 1.63 eV, and direct.
The valence top lies at k = (0.000, 0.000, 0.000) in the calculated cell's axes, and is 56% Ag d and 40% O p. Its inverse masses along x, y and z are 0.32, 0.21 and 0.03 per electron mass.
The conduction bottom lies at k = (0.000, 0.000, 0.000) in the calculated cell's axes, and is 33% Sb s, 31% O p, 16% O s, 4% Sb d and 4% Tl s. Its inverse masses along x, y and z are 1.94, 1.76 and 1.81 per electron mass.
The relaxation and the bands in r²SCAN+rVV10 took 16822 s on 16 CPU cores (Intel(R) Xeon(R) Processor @ 2.80GHz), not counting earlier runs of it.
In our DFT code, on that code's own k-mesh, r²SCAN without rVV10 gives a gap of 1.67 eV and the hybrid with 25.4% exact exchange 3.71 eV. That share is 1/ε∞, with ε∞ = 3.94 from r²SCAN's linear response for F1-1, since this one's own ε∞ wasn't calculated. Adding the shift gives 3.67 eV.
The density of states per eV and atom, smeared by 0.1 eV, against the energy in eV from the valence top. An orbital's share counts only what lies in the atoms' spheres. Energies with no states are left out. Columns: total, O p, Rb d, Ag d, Sb s, Sb p, Sb d.
-8.0: 0.09 0.03 0.00 0.00 0.02 0.00 0.00
-7.8: 0.11 0.04 0.00 0.00 0.02 0.01 0.00
-7.6: 0.10 0.04 0.00 0.00 0.02 0.01 0.00
-7.4: 0.13 0.05 0.00 0.00 0.02 0.01 0.00
-7.2: 0.08 0.03 0.00 0.00 0.01 0.01 0.00
-7.0: 0.04 0.02 0.00 0.00 0.00 0.01 0.00
-6.8: 0.01 0.00 0.00 0.00 0.00 0.00 0.00
-6.6: 0.08 0.04 0.00 0.00 0.00 0.01 0.00
-6.4: 0.19 0.09 0.00 0.00 0.01 0.04 0.00
-6.2: 0.25 0.12 0.00 0.00 0.01 0.05 0.00
-6.0: 0.24 0.11 0.00 0.00 0.01 0.04 0.00
-5.8: 0.33 0.15 0.00 0.00 0.01 0.05 0.00
-5.6: 0.43 0.19 0.00 0.00 0.01 0.06 0.01
-5.4: 0.58 0.28 0.00 0.00 0.01 0.09 0.01
-5.2: 0.68 0.33 0.00 0.01 0.01 0.10 0.01
-5.0: 0.44 0.22 0.00 0.00 0.00 0.06 0.01
-4.8: 0.41 0.20 0.00 0.00 0.00 0.05 0.01
-4.6: 0.41 0.21 0.00 0.00 0.00 0.05 0.01
-4.4: 0.41 0.22 0.00 0.00 0.00 0.05 0.01
-4.2: 0.44 0.25 0.00 0.01 0.00 0.04 0.01
-4.0: 0.42 0.23 0.00 0.01 0.00 0.03 0.01
-3.8: 0.42 0.23 0.00 0.01 0.00 0.02 0.02
-3.6: 0.38 0.21 0.00 0.01 0.00 0.02 0.01
-3.4: 0.37 0.21 0.00 0.02 0.00 0.01 0.01
-3.2: 0.51 0.29 0.00 0.04 0.00 0.02 0.02
-3.0: 0.70 0.38 0.00 0.09 0.00 0.02 0.02
-2.8: 0.78 0.42 0.00 0.12 0.00 0.01 0.03
-2.6: 0.92 0.53 0.00 0.11 0.00 0.01 0.04
-2.4: 1.05 0.64 0.00 0.10 0.00 0.01 0.05
-2.2: 1.23 0.76 0.00 0.13 0.00 0.01 0.05
-2.0: 1.15 0.72 0.00 0.12 0.00 0.01 0.04
-1.8: 1.09 0.69 0.00 0.12 0.00 0.01 0.03
-1.6: 1.00 0.55 0.00 0.22 0.00 0.00 0.02
-1.4: 0.92 0.52 0.00 0.19 0.00 0.00 0.01
-1.2: 0.79 0.49 0.00 0.10 0.00 0.00 0.01
-1.0: 0.66 0.39 0.00 0.11 0.00 0.00 0.01
-0.8: 0.37 0.21 0.00 0.07 0.00 0.00 0.00
-0.6: 0.37 0.19 0.00 0.10 0.00 0.00 0.00
-0.4: 0.38 0.19 0.00 0.09 0.00 0.00 0.00
-0.2: 0.12 0.05 0.00 0.05 0.00 0.00 0.00
0.0: 0.14 0.05 0.00 0.07 0.00 0.00 0.00
0.2: 0.01 0.00 0.00 0.00 0.00 0.00 0.00
1.6: 0.01 0.00 0.00 0.00 0.00 0.00 0.00
1.8: 0.01 0.00 0.00 0.00 0.00 0.00 0.00
2.0: 0.04 0.01 0.00 0.00 0.01 0.00 0.00
2.2: 0.04 0.01 0.00 0.00 0.01 0.00 0.00
2.4: 0.05 0.01 0.00 0.00 0.01 0.00 0.00
2.6: 0.06 0.02 0.00 0.00 0.01 0.00 0.00
2.8: 0.04 0.01 0.00 0.00 0.01 0.00 0.00
3.0: 0.08 0.02 0.00 0.00 0.02 0.00 0.00
3.2: 0.11 0.03 0.00 0.00 0.02 0.00 0.00
3.4: 0.17 0.04 0.00 0.00 0.02 0.00 0.00
3.6: 0.17 0.05 0.00 0.00 0.03 0.00 0.00
3.8: 0.14 0.05 0.00 0.00 0.03 0.00 0.00
4.0: 0.22 0.08 0.00 0.00 0.06 0.01 0.00
4.2: 0.28 0.10 0.00 0.00 0.07 0.01 0.00
4.4: 0.25 0.08 0.00 0.00 0.05 0.01 0.00
4.6: 0.18 0.06 0.00 0.00 0.04 0.01 0.00
4.8: 0.17 0.05 0.00 0.00 0.03 0.01 0.00
5.0: 0.20 0.05 0.00 0.00 0.03 0.01 0.00
5.2: 0.29 0.08 0.00 0.00 0.05 0.02 0.00
5.4: 0.19 0.05 0.00 0.00 0.03 0.01 0.00
5.6: 0.19 0.04 0.00 0.00 0.02 0.01 0.00
5.8: 0.26 0.04 0.00 0.00 0.02 0.02 0.00
6.0: 0.27 0.06 0.00 0.00 0.03 0.03 0.00
6.2: 0.21 0.04 0.00 0.00 0.02 0.03 0.00
6.4: 0.18 0.02 0.01 0.00 0.01 0.03 0.00
6.6: 0.26 0.03 0.01 0.00 0.01 0.03 0.00
6.8: 0.25 0.03 0.01 0.00 0.00 0.03 0.00
7.0: 0.22 0.03 0.01 0.00 0.00 0.03 0.00
7.2: 0.16 0.02 0.01 0.00 0.00 0.03 0.00
7.4: 0.19 0.02 0.01 0.00 0.00 0.04 0.00
7.6: 0.17 0.02 0.01 0.00 0.00 0.03 0.00
7.8: 0.23 0.03 0.02 0.00 0.00 0.04 0.00
8.0: 0.34 0.04 0.03 0.00 0.00 0.06 0.00
8.2: 0.35 0.05 0.03 0.00 0.00 0.06 0.00
8.4: 0.39 0.06 0.03 0.00 0.00 0.07 0.00
8.6: 0.40 0.06 0.04 0.00 0.00 0.07 0.00
8.8: 0.40 0.06 0.03 0.00 0.00 0.08 0.00
9.0: 0.42 0.07 0.04 0.00 0.00 0.08 0.00
9.2: 0.43 0.07 0.04 0.00 0.01 0.08 0.00
9.4: 0.44 0.07 0.05 0.00 0.00 0.08 0.01
9.6: 0.43 0.07 0.05 0.00 0.00 0.08 0.01
9.8: 0.44 0.07 0.05 0.00 0.00 0.08 0.01
10.0: 0.43 0.07 0.05 0.00 0.00 0.07 0.01
10.2: 0.41 0.07 0.05 0.00 0.00 0.07 0.01
10.4: 0.43 0.07 0.06 0.00 0.00 0.07 0.01

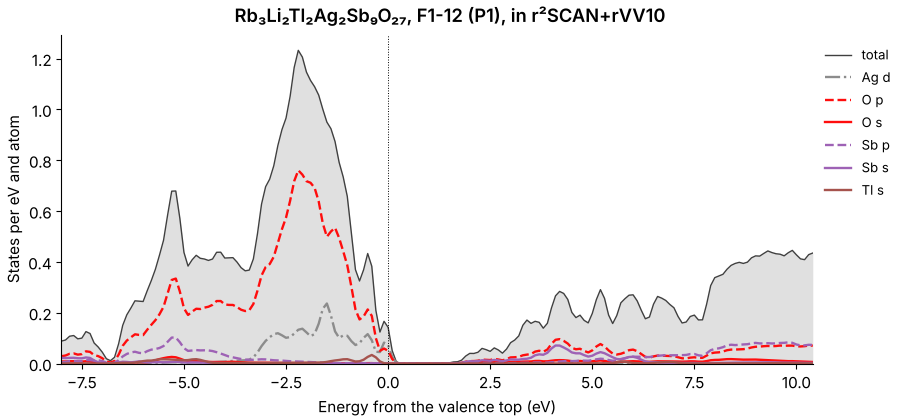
Density of states of F1-12, smeared by 0.1 eV. The gap on the k-mesh is 1.63 eV. The valence top has most weight on Ag d, and the conduction bottom on Sb s. No bands along a path were calculated for this cell of 45 atoms.

F1-224, an ordering of polymorph F1, has 45 atoms in the cell that was calculated.
The relaxation didn't finish. Its last structure:
P1; a 8.098, b 8.256, c 10.619, α 72.3, β 84.4, γ 72.5
Rb 0.736 0.961 0.236
Rb 0.507 0.591 0.498
Rb 0.748 0.464 0.244
Li 0.093 0.800 0.093
Li 0.335 0.178 0.396
Tl 0.589 0.063 0.550
Tl 0.270 0.712 0.767
Ag 0.075 0.311 0.911
Ag 0.269 0.210 0.686
Sb 0.437 0.876 0.030
Sb 0.692 0.746 0.832
Sb 0.921 0.635 0.610
Sb 0.117 0.539 0.373
Sb 0.325 0.431 0.140
Sb 0.572 0.304 0.935
Sb 0.822 0.189 0.730
Sb 0.021 0.083 0.493
Sb 0.213 0.986 0.254
O 0.188 0.021 0.059
O 0.446 0.828 0.227
O 0.520 0.080 0.003
O 0.438 0.902 0.836
O 0.686 0.740 0.019
O 0.733 0.982 0.753
O 0.670 0.737 0.645
O 0.944 0.638 0.798
O 0.913 0.889 0.525
O 0.872 0.618 0.432
O 0.168 0.549 0.552
O 0.107 0.790 0.279
O 0.076 0.536 0.188
O 0.363 0.438 0.324
O 0.324 0.683 0.052
O 0.309 0.415 0.957
O 0.575 0.320 0.119
O 0.622 0.531 0.883
O 0.571 0.322 0.743
O 0.825 0.165 0.922
O 0.932 0.382 0.699
O 0.793 0.240 0.532
O 0.057 0.041 0.688
O 0.126 0.284 0.460
O 0.982 0.132 0.300
O 0.256 0.943 0.448
O 0.311 0.186 0.225
Rb has 7 or 8 O at 2.72–3.33 Å (uncounted ones from 3.37); Li has 4 O at 1.83–2.15 Å; Tl has 4 or 6 O at 2.36–3.02 Å; Ag has 5 O at 2.39–2.68 Å; Sb has 6 O at 1.92–2.08 Å.
By those neighbours, the Rb polyhedra share edges and faces with one another and form chains; no two Li share an anion; no two Tl share an anion; the Ag polyhedra share corners with one another and form isolated groups; the Sb polyhedra share corners and edges with one another and form sheets. All the bonds between cations and anions together form a three-dimensional network.
Volume 14.34 Å³/atom. Energy +10.7 meV/atom above DFT's lowest, where the learned potential had +9.4 above its own lowest of these.
On the final k-mesh, 2×2×2, the largest force is 0.200 eV/Å.
The gap is 1.94 eV, and direct.
The valence top lies at k = (0.000, 0.000, 0.000) in the calculated cell's axes, and is 57% Ag d and 40% O p. Its inverse masses along x, y and z are 0.15, 0.22 and 0.02 per electron mass.
The conduction bottom lies at k = (0.000, 0.000, 0.000) in the calculated cell's axes, and is 32% O p, 31% Sb s, 14% O s, 9% Tl s and 4% Sb d. Its inverse masses along x, y and z are 1.07, 1.26 and 1.21 per electron mass.
The relaxation and the bands in r²SCAN+rVV10 took 2234 s on 60 CPU cores (AMD EPYC), not counting earlier runs of it.
In our DFT code, on that code's own k-mesh, r²SCAN without rVV10 gives a gap of 1.97 eV and the hybrid with 25.4% exact exchange 3.92 eV. That share is 1/ε∞, with ε∞ = 3.94 from r²SCAN's linear response for F1-1, since this one's own ε∞ wasn't calculated. Adding the shift gives 3.89 eV.

F1-61, an ordering of polymorph F1, has 45 atoms in the cell that was calculated.
Relaxed:
P1; a 8.206, b 8.251, c 10.314, α 85.7, β 72.5, γ 74.1
Rb 0.053 0.255 0.764
Rb 0.401 0.499 0.504
Rb 0.776 0.712 0.260
Li 0.631 0.063 0.098
Li 0.822 0.672 0.604
Tl 0.955 0.394 0.469
Tl 0.547 0.240 0.773
Ag 0.163 0.982 0.971
Ag 0.259 0.785 0.184
Sb 0.127 0.556 0.967
Sb 0.259 0.295 0.162
Sb 0.370 0.073 0.389
Sb 0.463 0.887 0.631
Sb 0.570 0.673 0.863
Sb 0.694 0.414 0.062
Sb 0.817 0.171 0.270
Sb 0.919 0.978 0.510
Sb 0.014 0.793 0.755
O 0.980 0.798 0.957
O 0.158 0.556 0.770
O 0.906 0.491 0.022
O 0.144 0.543 0.159
O 0.243 0.303 0.973
O 0.014 0.276 0.249
O 0.284 0.317 0.347
O 0.356 0.045 0.198
O 0.111 0.093 0.480
O 0.391 0.124 0.570
O 0.439 0.837 0.449
O 0.211 0.898 0.724
O 0.473 0.920 0.823
O 0.565 0.646 0.671
O 0.328 0.653 0.934
O 0.561 0.661 0.062
O 0.696 0.428 0.868
O 0.509 0.294 0.078
O 0.664 0.403 0.259
O 0.850 0.167 0.069
O 0.623 0.062 0.287
O 0.765 0.200 0.471
O 0.972 0.946 0.307
O 0.718 0.877 0.538
O 0.868 0.018 0.712
O 0.054 0.753 0.554
O 0.809 0.700 0.784
Rb has 8 or 9 O at 2.79–3.26 Å; Li has 4 O at 1.85–2.22 Å; Tl has 4 or 7 O at 2.40–3.12 Å; Ag has 5 or 6 O at 2.37–2.90 Å; Sb has 6 O at 1.93–2.10 Å.
By those neighbours, the Rb polyhedra share corners and edges with one another and form chains; no two Li share an anion; the Tl polyhedra share corners with one another and form isolated groups; the Ag polyhedra share corners with one another and form isolated groups; the Sb polyhedra share corners and edges with one another and form sheets. All the bonds between cations and anions together form a three-dimensional network.
Volume 14.23 Å³/atom. Energy +6.3 meV/atom above DFT's lowest, where the learned potential had +4.7 above its own lowest of these.
On the final k-mesh, 3×3×3, the largest force is 0.021 eV/Å.
The gap is 1.79 eV, and direct.
The valence top lies at k = (0.000, 0.000, 0.000) in the calculated cell's axes, and is 57% Ag d and 39% O p. Its inverse masses along x, y and z are 0.33, 0.21 and 0.02 per electron mass.
The conduction bottom lies at k = (0.000, 0.000, 0.000) in the calculated cell's axes, and is 34% O p, 30% Sb s, 14% O s, 8% Tl s and 4% Sb d. Its inverse masses along x, y and z are 1.39, 0.97 and 1.00 per electron mass.
The relaxation and the bands in r²SCAN+rVV10 took 27770 s on 16 CPU cores (AMD EPYC), not counting earlier runs of it.
In our DFT code, on that code's own k-mesh, r²SCAN without rVV10 gives a gap of 1.82 eV and the hybrid with 25.4% exact exchange 3.96 eV. That share is 1/ε∞, with ε∞ = 3.94 from r²SCAN's linear response for F1-1, since this one's own ε∞ wasn't calculated. Adding the shift gives 3.93 eV.

F1-SQS, a special quasirandom structure of polymorph F1, has 45 atoms in the cell that was calculated.
Relaxed:
P1; a 8.245, b 8.979, c 9.238, α 88.7, β 74.1, γ 79.2
Rb 0.173 0.991 0.997
Rb 0.869 0.561 0.460
Rb 0.559 0.191 0.791
Li 0.582 0.145 0.109
Li 0.011 0.264 0.473
Tl 0.023 0.301 0.776
Tl 0.751 0.810 0.210
Ag 0.310 0.701 0.278
Ag 0.398 0.494 0.508
Sb 0.139 0.561 0.965
Sb 0.240 0.333 0.186
Sb 0.353 0.092 0.402
Sb 0.467 0.865 0.615
Sb 0.583 0.657 0.844
Sb 0.688 0.443 0.076
Sb 0.798 0.207 0.290
Sb 0.913 0.971 0.503
Sb 0.025 0.765 0.731
O 0.002 0.765 0.952
O 0.162 0.551 0.740
O 0.921 0.483 0.013
O 0.139 0.554 0.187
O 0.238 0.338 0.970
O 0.007 0.293 0.271
O 0.252 0.321 0.405
O 0.342 0.109 0.185
O 0.115 0.071 0.482
O 0.393 0.090 0.602
O 0.431 0.865 0.405
O 0.227 0.856 0.711
O 0.510 0.878 0.818
O 0.542 0.641 0.637
O 0.344 0.644 0.940
O 0.585 0.660 0.067
O 0.679 0.437 0.861
O 0.479 0.355 0.118
O 0.670 0.424 0.298
O 0.806 0.218 0.071
O 0.595 0.112 0.306
O 0.787 0.194 0.508
O 0.938 0.997 0.282
O 0.712 0.877 0.510
O 0.882 0.970 0.723
O 0.061 0.767 0.503
O 0.827 0.666 0.751
Rb has 7 or 8 O at 2.71–3.25 Å; Li has 4 O at 1.80–2.07 Å; Tl has 5 or 6 O at 2.61–2.99 Å; Ag has 4 O at 2.41–2.52 Å; Sb has 6 O at 1.92–2.07 Å.
By those neighbours, the Rb polyhedra share edges with one another and form isolated groups; no two Li share an anion; no two Tl share an anion; no two Ag share an anion; the Sb polyhedra share corners and edges with one another and form sheets. All the bonds between cations and anions together form a three-dimensional network.
Volume 14.35 Å³/atom. Energy +23.6 meV/atom above DFT's lowest, where the learned potential had +21.5 above its own lowest of these.
On the final k-mesh, 3×3×3, the largest force is 0.044 eV/Å.
The gap is 1.81 eV, and the smallest direct one 1.90 eV.
The valence top lies at k = (0.000, -0.333, 0.333) in the calculated cell's axes, and is 52% O p, 26% Ag d and 16% Tl s. Its inverse masses along x, y and z are 0.19, 0.24 and 0.47 per electron mass.
The conduction bottom lies at k = (0.000, 0.000, 0.000) in the calculated cell's axes, and is 31% Sb s, 31% O p, 14% O s, 9% Tl s and 5% Ag s. Its inverse masses along x, y and z are 1.57, 1.52 and 1.35 per electron mass.
The relaxation and the bands in r²SCAN+rVV10 took 13638 s on 16 CPU cores (AMD EPYC).
In our DFT code, on that code's own k-mesh, r²SCAN without rVV10 gives a gap of 1.82 eV and the hybrid with 25.4% exact exchange 3.60 eV. That share is 1/ε∞, with ε∞ = 3.94 from r²SCAN's linear response for F1-1. Adding the shift gives 3.59 eV.

S10, an ordered state, has 45 atoms in the cell that was calculated.
Its relaxation, from the learned potential's structure, with the volume in Å³/atom, the pressure in GPa, the largest force in eV/Å and the energy in meV/atom above the last step's:
14.378 +2.72 0.349 +2.54
14.636 +1.52 0.347 +1.97
14.592 +0.35 0.117 +0.16
14.529 +0.03 0.074 +0.18
14.592 +0.34 0.088 +0.16
14.328 +1.66 0.226 +1.04
14.638 -0.20 0.046 +0.09
14.526 -0.14 0.065 +0.08
14.574 -0.11 0.022 0.00
Relaxed:
P1; a 8.401, b 9.074, c 9.555, α 87.6, β 81.5, γ 65.6
Rb 0.479 0.318 0.009
Rb 0.226 0.142 0.299
Rb 0.490 0.715 0.016
Li 0.008 0.984 0.245
Li 0.614 0.463 0.620
Tl 0.790 0.082 0.685
Tl 0.142 0.568 0.304
Ag 0.924 0.362 0.651
Ag 0.859 0.722 0.672
Sb 0.986 0.180 0.989
Sb 0.691 0.275 0.349
Sb 0.304 0.409 0.658
Sb 0.975 0.514 0.987
Sb 0.689 0.610 0.353
Sb 0.299 0.749 0.656
Sb 0.978 0.845 0.988
Sb 0.693 0.939 0.355
Sb 0.324 0.067 0.665
O 0.837 0.050 0.417
O 0.223 0.954 0.549
O 0.893 0.204 0.195
O 0.538 0.328 0.533
O 0.822 0.076 0.960
O 0.208 0.618 0.554
O 0.138 0.289 0.029
O 0.565 0.157 0.275
O 0.402 0.206 0.768
O 0.816 0.391 0.442
O 0.227 0.273 0.550
O 0.881 0.544 0.192
O 0.404 0.534 0.759
O 0.819 0.406 0.947
O 0.531 0.657 0.533
O 0.138 0.616 0.021
O 0.569 0.491 0.269
O 0.069 0.826 0.783
O 0.826 0.717 0.436
O 0.068 0.488 0.779
O 0.893 0.862 0.196
O 0.401 0.862 0.768
O 0.818 0.743 0.943
O 0.555 0.992 0.543
O 0.134 0.950 0.044
O 0.562 0.830 0.278
O 0.085 0.148 0.787
Rb has 6 or 8 O at 2.72–3.33 Å (uncounted ones from 3.33); Li has 4 O at 1.83–2.13 Å; Tl has 5 or 6 O at 2.54–2.97 Å; Ag has 4 or 5 O at 2.28–2.75 Å (uncounted ones from 2.83); Sb has 6 O at 1.95–2.06 Å.
By those neighbours, the Rb polyhedra share corners and edges with one another and form chains; no two Li share an anion; no two Tl share an anion; the Ag polyhedra share corners with one another and form isolated groups; the Sb polyhedra share corners and edges with one another and form sheets. All the bonds between cations and anions together form a three-dimensional network.

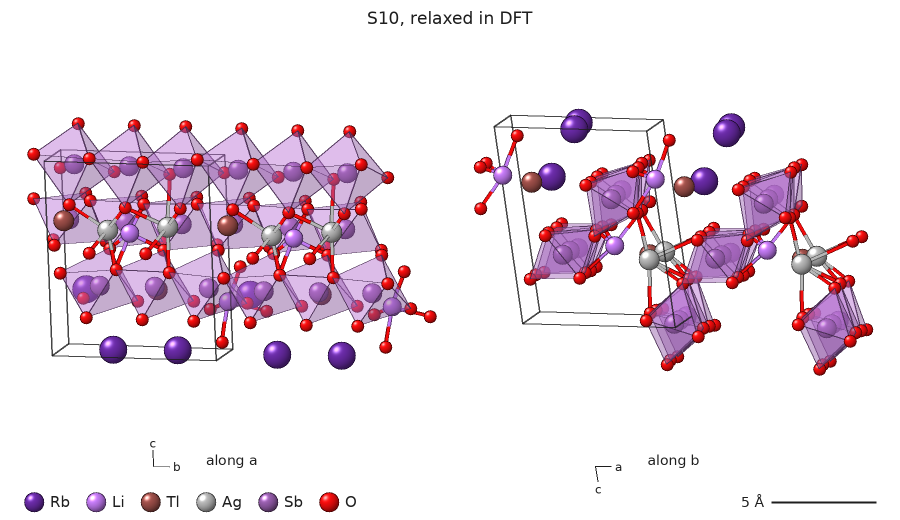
S10, relaxed in DFT, seen along a (left) and along b (right), with its conventional cell outlined. Polyhedra are drawn round Sb, and the bonds of Rb and Tl are left out.

Volume 14.57 Å³/atom. Energy +3.3 meV/atom above DFT's lowest, where the learned potential had +1.4 above its own lowest of these.
On the final k-mesh, 3×3×3, the largest force is 0.015 eV/Å.
The gap is 2.10 eV, and the smallest direct one 2.18 eV.
The valence top lies at k = (0.333, -0.333, 0.333) in the calculated cell's axes, and is 48% O p, 27% Tl s and 20% Ag d. Its inverse masses along x, y and z are 0.05, 0.13 and 0.23 per electron mass.
The conduction bottom lies at k = (0.000, 0.000, 0.000) in the calculated cell's axes, and is 32% O p, 31% Sb s, 14% O s, 10% Tl s and 4% Sb d. Its inverse masses along x, y and z are 0.88, 1.64 and 0.99 per electron mass.
The relaxation and the bands in r²SCAN+rVV10 took 32550 s on 16 CPU cores (AMD EPYC), not counting earlier runs of it.
In our DFT code, on that code's own k-mesh, r²SCAN without rVV10 gives a gap of 2.14 eV and the hybrid with 25.4% exact exchange 3.93 eV. That share is 1/ε∞, with ε∞ = 3.94 from r²SCAN's linear response for F1-1, since this one's own ε∞ wasn't calculated. Adding the shift gives 3.90 eV.
The density of states per eV and atom, smeared by 0.1 eV, against the energy in eV from the valence top. An orbital's share counts only what lies in the atoms' spheres. Energies with no states are left out. Columns: total, O p, Rb d, Ag d, Sb s, Sb p.
-8.0: 0.23 0.07 0.00 0.00 0.06 0.01
-7.8: 0.13 0.04 0.00 0.00 0.03 0.01
-7.6: 0.08 0.03 0.00 0.00 0.02 0.01
-7.4: 0.09 0.03 0.00 0.00 0.02 0.01
-7.2: 0.09 0.03 0.00 0.00 0.02 0.01
-7.0: 0.08 0.03 0.00 0.00 0.01 0.01
-6.8: 0.06 0.03 0.00 0.00 0.01 0.01
-6.6: 0.02 0.01 0.00 0.00 0.00 0.00
-6.4: 0.06 0.03 0.00 0.00 0.00 0.01
-6.2: 0.28 0.13 0.00 0.00 0.01 0.05
-6.0: 0.26 0.12 0.00 0.00 0.01 0.05
-5.8: 0.25 0.12 0.00 0.00 0.01 0.04
-5.6: 0.40 0.19 0.00 0.01 0.00 0.06
-5.4: 0.46 0.22 0.00 0.01 0.00 0.07
-5.2: 0.51 0.25 0.00 0.01 0.00 0.08
-5.0: 0.54 0.26 0.00 0.01 0.00 0.08
-4.8: 0.49 0.24 0.00 0.01 0.00 0.06
-4.6: 0.42 0.20 0.00 0.01 0.00 0.05
-4.4: 0.45 0.24 0.00 0.01 0.00 0.05
-4.2: 0.50 0.28 0.00 0.01 0.00 0.06
-4.0: 0.47 0.26 0.00 0.02 0.00 0.04
-3.8: 0.47 0.26 0.00 0.02 0.00 0.04
-3.6: 0.35 0.19 0.00 0.02 0.00 0.02
-3.4: 0.48 0.26 0.00 0.04 0.00 0.02
-3.2: 0.43 0.23 0.00 0.04 0.00 0.01
-3.0: 0.56 0.30 0.00 0.07 0.00 0.02
-2.8: 0.63 0.35 0.00 0.08 0.00 0.02
-2.6: 0.86 0.46 0.00 0.13 0.00 0.02
-2.4: 0.94 0.52 0.00 0.15 0.00 0.01
-2.2: 1.12 0.63 0.00 0.18 0.00 0.01
-2.0: 1.16 0.71 0.00 0.13 0.00 0.01
-1.8: 1.09 0.65 0.00 0.16 0.00 0.01
-1.6: 1.00 0.60 0.00 0.15 0.00 0.00
-1.4: 0.91 0.58 0.00 0.10 0.00 0.00
-1.2: 0.73 0.47 0.00 0.08 0.00 0.00
-1.0: 0.82 0.54 0.00 0.09 0.00 0.00
-0.8: 0.69 0.44 0.00 0.09 0.00 0.00
-0.6: 0.48 0.26 0.00 0.11 0.00 0.00
-0.4: 0.54 0.26 0.00 0.14 0.00 0.00
-0.2: 0.14 0.07 0.00 0.03 0.00 0.00
0.0: 0.17 0.07 0.00 0.03 0.00 0.00
0.2: 0.01 0.01 0.00 0.00 0.00 0.00
2.2: 0.03 0.01 0.00 0.00 0.01 0.00
2.4: 0.07 0.02 0.00 0.00 0.01 0.00
2.6: 0.09 0.02 0.00 0.00 0.01 0.00
2.8: 0.05 0.01 0.00 0.00 0.01 0.00
3.0: 0.08 0.02 0.00 0.00 0.02 0.00
3.2: 0.14 0.03 0.00 0.00 0.02 0.00
3.4: 0.09 0.02 0.00 0.00 0.01 0.00
3.6: 0.07 0.02 0.00 0.00 0.01 0.00
3.8: 0.16 0.04 0.00 0.00 0.03 0.00
4.0: 0.21 0.06 0.00 0.00 0.04 0.00
4.2: 0.26 0.08 0.00 0.00 0.06 0.00
4.4: 0.30 0.09 0.00 0.00 0.07 0.01
4.6: 0.28 0.09 0.00 0.00 0.06 0.01
4.8: 0.24 0.08 0.00 0.00 0.06 0.01
5.0: 0.16 0.05 0.00 0.00 0.03 0.01
5.2: 0.17 0.05 0.00 0.00 0.03 0.01
5.4: 0.20 0.06 0.00 0.00 0.04 0.02
5.6: 0.18 0.04 0.00 0.00 0.03 0.02
5.8: 0.17 0.04 0.00 0.00 0.02 0.01
6.0: 0.26 0.06 0.00 0.00 0.04 0.02
6.2: 0.22 0.03 0.00 0.00 0.02 0.02
6.4: 0.22 0.02 0.01 0.00 0.00 0.03
6.6: 0.23 0.02 0.01 0.00 0.00 0.03
6.8: 0.24 0.03 0.01 0.00 0.00 0.05
7.0: 0.21 0.02 0.02 0.00 0.00 0.03
7.2: 0.21 0.02 0.01 0.00 0.00 0.03
7.4: 0.23 0.03 0.01 0.00 0.00 0.03
7.6: 0.22 0.02 0.01 0.00 0.00 0.03
7.8: 0.29 0.04 0.02 0.00 0.00 0.04
8.0: 0.37 0.05 0.03 0.00 0.00 0.06
8.2: 0.38 0.04 0.04 0.00 0.00 0.06
8.4: 0.34 0.04 0.03 0.00 0.00 0.06
8.6: 0.41 0.06 0.04 0.00 0.00 0.07
8.8: 0.40 0.06 0.04 0.00 0.00 0.07
9.0: 0.35 0.05 0.04 0.00 0.00 0.06
9.2: 0.40 0.06 0.04 0.00 0.00 0.08
9.4: 0.40 0.06 0.05 0.00 0.00 0.07
9.6: 0.45 0.07 0.06 0.00 0.00 0.08
9.8: 0.45 0.07 0.05 0.00 0.00 0.08
10.0: 0.46 0.08 0.06 0.00 0.00 0.08
10.2: 0.42 0.07 0.05 0.00 0.00 0.08
10.4: 0.40 0.07 0.05 0.00 0.00 0.07
10.6: 0.36 0.06 0.05 0.00 0.00 0.07
10.8: 0.22 0.04 0.03 0.00 0.00 0.04

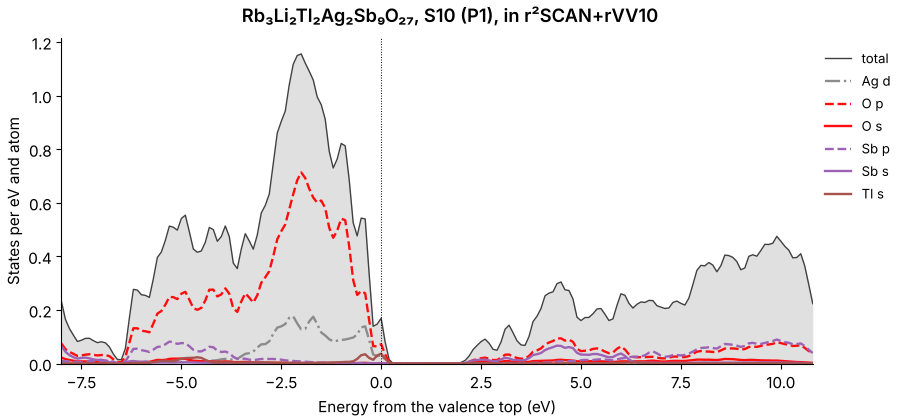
Density of states of S10, smeared by 0.1 eV. The gap on the k-mesh is 2.10 eV. The valence top has most weight on O p, and the conduction bottom on O p. No bands along a path were calculated for this cell of 45 atoms.

S11, an ordered state, has 45 atoms in the cell that was calculated.
Its relaxation, from the learned potential's structure, with the volume in Å³/atom, the pressure in GPa, the largest force in eV/Å and the energy in meV/atom above the last step's:
14.393 +2.72 0.368 +2.60
14.633 +1.65 0.381 +2.19
14.596 +0.42 0.095 +0.20
14.596 +0.39 0.100 +0.20
14.366 +1.44 0.106 +0.87
14.578 +0.01 0.017 0.00
Relaxed:
P1; a 7.678, b 9.068, c 10.253, α 68.9, β 80.4, γ 84.7
Rb 0.526 0.579 0.983
Rb 0.509 0.163 0.968
Rb 0.792 0.918 0.684
Li 0.995 0.140 0.744
Li 0.379 0.599 0.364
Tl 0.851 0.524 0.682
Tl 0.227 0.242 0.303
Ag 0.085 0.554 0.327
Ag 0.116 0.915 0.328
Sb 0.019 0.200 0.001
Sb 0.311 0.323 0.635
Sb 0.694 0.414 0.329
Sb 0.019 0.534 0.995
Sb 0.303 0.660 0.634
Sb 0.689 0.756 0.327
Sb 0.024 0.863 0.003
Sb 0.311 0.988 0.638
Sb 0.691 0.086 0.329
O 0.167 0.194 0.570
O 0.783 0.866 0.437
O 0.109 0.280 0.792
O 0.599 0.302 0.221
O 0.179 0.005 0.043
O 0.456 0.388 0.448
O 0.857 0.392 0.963
O 0.439 0.116 0.714
O 0.923 0.455 0.201
O 0.179 0.535 0.542
O 0.783 0.199 0.438
O 0.103 0.611 0.788
O 0.592 0.633 0.228
O 0.183 0.343 0.026
O 0.458 0.719 0.450
O 0.862 0.728 0.962
O 0.429 0.452 0.712
O 0.927 0.790 0.207
O 0.174 0.870 0.554
O 0.780 0.535 0.434
O 0.117 0.941 0.798
O 0.602 0.972 0.222
O 0.179 0.666 0.043
O 0.464 0.054 0.457
O 0.870 0.064 0.947
O 0.435 0.779 0.714
O 0.925 0.120 0.204
Rb has 6 or 7 O at 2.73–3.15 Å; Li has 4 O at 1.83–2.12 Å; Tl has 5 O at 2.58–2.96 Å; Ag has 5 O at 2.31–2.71 Å; Sb has 6 O at 1.95–2.08 Å.
By those neighbours, the Rb polyhedra share corners and edges with one another and form isolated groups; no two Li share an anion; no two Tl share an anion; the Ag polyhedra share corners with one another and form isolated groups; the Sb polyhedra share corners and edges with one another and form sheets. All the bonds between cations and anions together form a three-dimensional network.

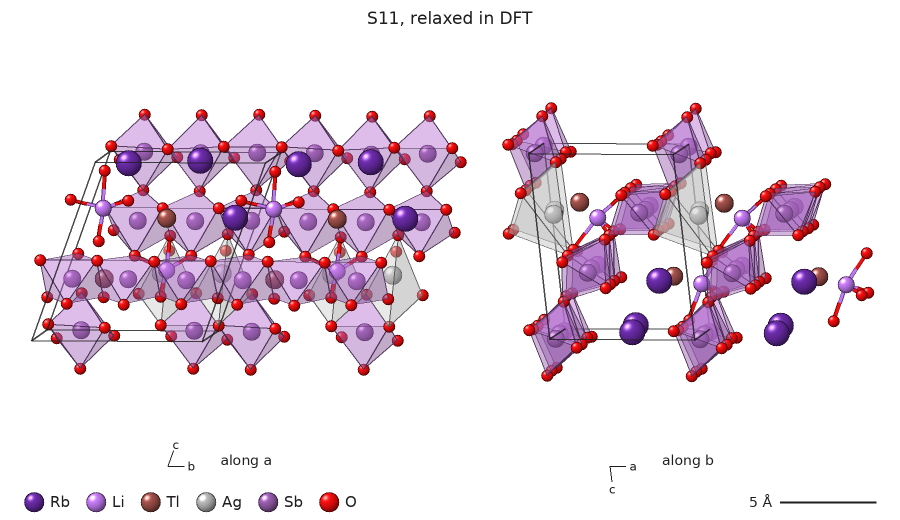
S11, relaxed in DFT, seen along a (left) and along b (right), with its conventional cell outlined. Polyhedra are drawn round Ag and Sb, and the bonds of Rb and Tl are left out.

Volume 14.58 Å³/atom. Energy +3.3 meV/atom above DFT's lowest, where the learned potential had +1.5 above its own lowest of these.
On the final k-mesh, 3×3×3, the largest force is 0.020 eV/Å.
The gap is 2.03 eV, and the smallest direct one 2.22 eV.
The valence top lies at k = (-0.333, -0.333, 0.333) in the calculated cell's axes, and is 50% O p, 26% Tl s and 20% Ag d. Its inverse masses along x, y and z are 0.33, 0.13 and 0.35 per electron mass.
The conduction bottom lies at k = (0.000, 0.000, 0.000) in the calculated cell's axes, and is 31% O p, 31% Sb s, 14% O s, 11% Tl s and 4% Sb d. Its inverse masses along x, y and z are 0.69, 1.47 and 1.05 per electron mass.
The relaxation and the bands in r²SCAN+rVV10 took 6298 s on 16 CPU cores (Intel(R) Xeon(R) Processor), not counting earlier runs of it.
In our DFT code, on that code's own k-mesh, r²SCAN without rVV10 gives a gap of 2.01 eV and the hybrid with 25.4% exact exchange 3.83 eV. That share is 1/ε∞, with ε∞ = 3.94 from r²SCAN's linear response for F1-1, since this one's own ε∞ wasn't calculated. Adding the shift gives 3.84 eV.
The density of states per eV and atom, smeared by 0.1 eV, against the energy in eV from the valence top. An orbital's share counts only what lies in the atoms' spheres. Energies with no states are left out. Columns: total, O p, Rb d, Ag d, Sb s, Sb p, Sb d.
-8.0: 0.18 0.06 0.00 0.00 0.05 0.01 0.00
-7.8: 0.11 0.04 0.00 0.00 0.03 0.01 0.00
-7.6: 0.09 0.03 0.00 0.00 0.02 0.01 0.00
-7.4: 0.09 0.03 0.00 0.00 0.02 0.01 0.00
-7.2: 0.08 0.03 0.00 0.00 0.01 0.01 0.00
-7.0: 0.08 0.03 0.00 0.00 0.01 0.01 0.00
-6.8: 0.04 0.02 0.00 0.00 0.00 0.01 0.00
-6.6: 0.01 0.00 0.00 0.00 0.00 0.00 0.00
-6.4: 0.14 0.06 0.00 0.00 0.01 0.03 0.00
-6.2: 0.28 0.14 0.00 0.00 0.01 0.06 0.00
-6.0: 0.25 0.12 0.00 0.00 0.01 0.05 0.00
-5.8: 0.23 0.11 0.00 0.00 0.00 0.04 0.00
-5.6: 0.44 0.21 0.00 0.01 0.00 0.07 0.01
-5.4: 0.55 0.26 0.00 0.01 0.00 0.09 0.01
-5.2: 0.50 0.24 0.00 0.01 0.01 0.08 0.01
-5.0: 0.55 0.27 0.00 0.01 0.01 0.08 0.01
-4.8: 0.46 0.22 0.00 0.01 0.00 0.05 0.01
-4.6: 0.40 0.20 0.00 0.01 0.00 0.04 0.01
-4.4: 0.48 0.26 0.00 0.01 0.00 0.06 0.01
-4.2: 0.48 0.26 0.00 0.01 0.00 0.05 0.01
-4.0: 0.53 0.29 0.00 0.02 0.00 0.05 0.02
-3.8: 0.36 0.20 0.00 0.01 0.00 0.03 0.01
-3.6: 0.40 0.21 0.00 0.02 0.00 0.02 0.01
-3.4: 0.48 0.26 0.00 0.04 0.00 0.02 0.02
-3.2: 0.47 0.25 0.00 0.05 0.00 0.01 0.02
-3.0: 0.56 0.30 0.00 0.07 0.00 0.02 0.02
-2.8: 0.76 0.41 0.00 0.11 0.00 0.02 0.03
-2.6: 0.89 0.48 0.00 0.14 0.00 0.02 0.03
-2.4: 1.03 0.55 0.00 0.19 0.00 0.01 0.04
-2.2: 1.10 0.66 0.00 0.14 0.00 0.01 0.05
-2.0: 1.16 0.71 0.00 0.13 0.00 0.01 0.05
-1.8: 1.10 0.64 0.00 0.18 0.00 0.01 0.03
-1.6: 0.97 0.61 0.00 0.11 0.00 0.00 0.02
-1.4: 0.79 0.51 0.00 0.08 0.00 0.00 0.01
-1.2: 0.81 0.52 0.00 0.09 0.00 0.00 0.01
-1.0: 0.77 0.51 0.00 0.08 0.00 0.00 0.01
-0.8: 0.56 0.33 0.00 0.10 0.00 0.00 0.01
-0.6: 0.54 0.28 0.00 0.12 0.00 0.00 0.01
-0.4: 0.38 0.19 0.00 0.11 0.00 0.00 0.00
-0.2: 0.10 0.04 0.00 0.02 0.00 0.00 0.00
0.0: 0.13 0.06 0.00 0.02 0.00 0.00 0.00
0.2: 0.01 0.00 0.00 0.00 0.00 0.00 0.00
2.0: 0.01 0.00 0.00 0.00 0.00 0.00 0.00
2.2: 0.05 0.01 0.00 0.00 0.01 0.00 0.00
2.4: 0.08 0.02 0.00 0.00 0.01 0.00 0.00
2.6: 0.08 0.02 0.00 0.00 0.01 0.00 0.00
2.8: 0.05 0.01 0.00 0.00 0.01 0.00 0.00
3.0: 0.09 0.02 0.00 0.00 0.02 0.00 0.00
3.2: 0.14 0.03 0.00 0.00 0.02 0.00 0.00
3.4: 0.07 0.02 0.00 0.00 0.01 0.00 0.00
3.6: 0.08 0.02 0.00 0.00 0.02 0.00 0.00
3.8: 0.20 0.05 0.00 0.00 0.04 0.00 0.00
4.0: 0.23 0.06 0.00 0.00 0.04 0.00 0.00
4.2: 0.25 0.08 0.00 0.00 0.06 0.01 0.00
4.4: 0.30 0.10 0.00 0.00 0.07 0.01 0.00
4.6: 0.28 0.09 0.00 0.00 0.06 0.01 0.00
4.8: 0.20 0.06 0.00 0.00 0.05 0.01 0.00
5.0: 0.17 0.05 0.00 0.00 0.03 0.01 0.00
5.2: 0.19 0.05 0.00 0.00 0.03 0.01 0.00
5.4: 0.22 0.06 0.00 0.00 0.03 0.01 0.00
5.6: 0.18 0.04 0.00 0.00 0.02 0.01 0.00
5.8: 0.17 0.05 0.00 0.00 0.03 0.01 0.00
6.0: 0.24 0.05 0.00 0.00 0.03 0.02 0.00
6.2: 0.26 0.03 0.01 0.00 0.01 0.03 0.00
6.4: 0.21 0.02 0.01 0.00 0.00 0.03 0.00
6.6: 0.21 0.02 0.01 0.00 0.00 0.04 0.00
6.8: 0.18 0.02 0.01 0.00 0.00 0.04 0.00
7.0: 0.21 0.02 0.02 0.00 0.00 0.03 0.00
7.2: 0.22 0.02 0.01 0.00 0.00 0.03 0.00
7.4: 0.27 0.03 0.01 0.00 0.00 0.03 0.00
7.6: 0.27 0.03 0.02 0.00 0.00 0.04 0.00
7.8: 0.31 0.04 0.03 0.00 0.00 0.05 0.00
8.0: 0.36 0.05 0.03 0.00 0.00 0.06 0.00
8.2: 0.34 0.04 0.03 0.00 0.00 0.06 0.00
8.4: 0.34 0.05 0.03 0.00 0.00 0.06 0.00
8.6: 0.38 0.05 0.04 0.00 0.00 0.07 0.00
8.8: 0.36 0.05 0.04 0.00 0.00 0.07 0.00
9.0: 0.41 0.06 0.04 0.00 0.00 0.08 0.00
9.2: 0.40 0.06 0.05 0.00 0.00 0.07 0.00
9.4: 0.39 0.06 0.05 0.00 0.00 0.07 0.00
9.6: 0.47 0.08 0.05 0.00 0.00 0.08 0.00
9.8: 0.45 0.08 0.05 0.00 0.00 0.08 0.00
10.0: 0.45 0.08 0.05 0.00 0.00 0.08 0.01
10.2: 0.43 0.07 0.05 0.00 0.00 0.08 0.01
10.4: 0.39 0.07 0.05 0.00 0.00 0.08 0.01

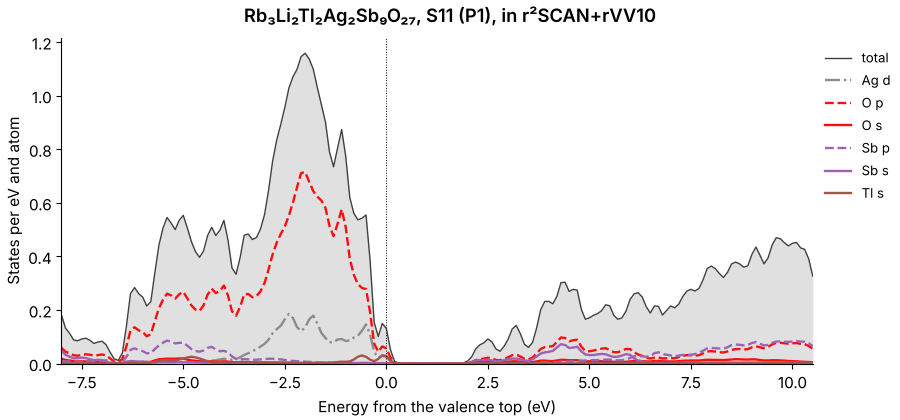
Density of states of S11, smeared by 0.1 eV. The gap on the k-mesh is 2.03 eV. The valence top has most weight on O p, and the conduction bottom on O p. No bands along a path were calculated for this cell of 45 atoms.

S15, an ordered state, has 45 atoms in the cell that was calculated.
Its relaxation, from the learned potential's structure, with the volume in Å³/atom, the pressure in GPa, the largest force in eV/Å and the energy in meV/atom above the last step's:
14.422 +2.72 0.370 +2.60
14.680 +1.48 0.367 +2.15
14.632 +0.10 0.077 +0.17
14.560 +0.18 0.048 +0.06
14.560 +0.18 0.049 +0.06
14.805 -0.93 0.091 +0.65
14.610 -0.10 0.065 +0.03
14.599 -0.03 0.019 0.00
Relaxed:
P1; a 7.727, b 9.069, c 9.824, α 104.7, β 96.9, γ 94.3
Rb 0.916 0.249 0.385
Rb 0.161 0.100 0.677
Rb 0.170 0.684 0.657
Li 0.298 0.036 0.058
Li 0.692 0.500 0.424
Tl 0.441 0.635 0.984
Tl 0.821 0.853 0.369
Ag 0.598 0.972 0.024
Ag 0.570 0.334 0.017
Sb 0.986 0.173 0.020
Sb 0.379 0.278 0.325
Sb 0.665 0.394 0.688
Sb 0.988 0.502 0.020
Sb 0.368 0.612 0.324
Sb 0.664 0.730 0.688
Sb 0.988 0.832 0.020
Sb 0.371 0.945 0.329
Sb 0.657 0.064 0.692
O 0.496 0.090 0.233
O 0.501 0.896 0.731
O 0.217 0.217 0.145
O 0.817 0.558 0.633
O 0.902 0.026 0.129
O 0.581 0.334 0.477
O 0.075 0.312 0.913
O 0.252 0.129 0.406
O 0.757 0.459 0.893
O 0.512 0.433 0.247
O 0.819 0.225 0.651
O 0.219 0.551 0.142
O 0.505 0.560 0.714
O 0.897 0.362 0.132
O 0.574 0.671 0.480
O 0.079 0.645 0.911
O 0.252 0.457 0.406
O 0.758 0.789 0.893
O 0.503 0.767 0.250
O 0.504 0.234 0.733
O 0.219 0.885 0.143
O 0.820 0.899 0.654
O 0.898 0.692 0.127
O 0.565 0.004 0.487
O 0.087 0.982 0.918
O 0.245 0.792 0.408
O 0.751 0.124 0.900
Rb has 6 O at 2.76–3.05 Å; Li has 4 O at 1.84–2.09 Å; Tl has 4 or 5 O at 2.55–2.92 Å; Ag has 5 O at 2.31–2.77 Å; Sb has 6 O at 1.94–2.07 Å.
By those neighbours, the Rb polyhedra share corners and edges with one another and form isolated groups; no two Li share an anion; the Tl polyhedra share corners with one another and form isolated groups; the Ag polyhedra share corners with one another and form isolated groups; the Sb polyhedra share corners and edges with one another and form sheets. All the bonds between cations and anions together form a three-dimensional network.

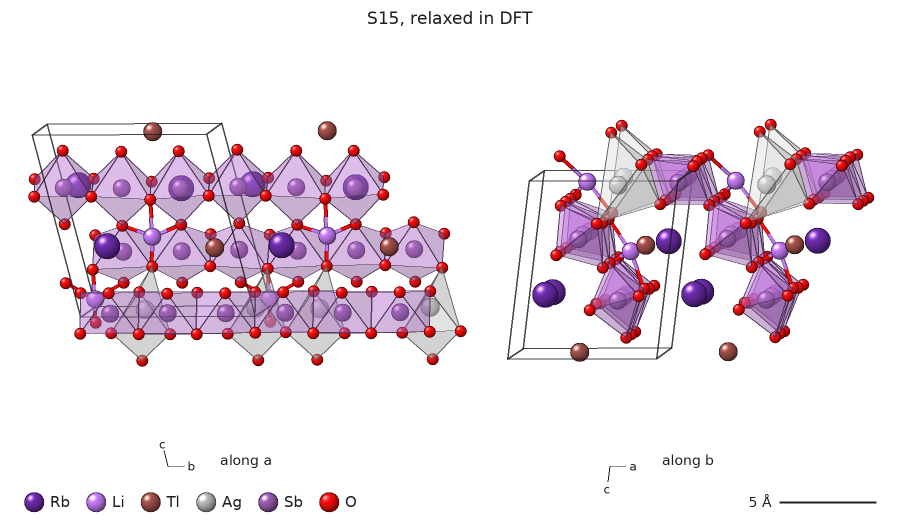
S15, relaxed in DFT, seen along a (left) and along b (right), with its conventional cell outlined. Polyhedra are drawn round Ag and Sb, and the bonds of Rb and Tl are left out.

Volume 14.60 Å³/atom. Energy +3.9 meV/atom above DFT's lowest, where the learned potential had +1.6 above its own lowest of these.
On the final k-mesh, 3×3×3, the largest force is 0.019 eV/Å.
The gap is 1.98 eV, and the smallest direct one 2.15 eV.
The valence top lies at k = (0.333, 0.333, 0.333) in the calculated cell's axes, and is 50% O p, 27% Tl s and 18% Ag d. Its inverse masses along x, y and z are 0.29, 0.07 and 0.35 per electron mass.
The conduction bottom lies at k = (0.000, 0.000, 0.000) in the calculated cell's axes, and is 32% O p, 31% Sb s, 14% O s, 10% Tl s and 4% Sb d. Its inverse masses along x, y and z are 0.86, 1.41 and 1.05 per electron mass.
The relaxation and the bands in r²SCAN+rVV10 took 30338 s on 16 CPU cores (AMD EPYC), not counting earlier runs of it.
In our DFT code, on that code's own k-mesh, r²SCAN without rVV10 gives a gap of 1.97 eV and the hybrid with 25.4% exact exchange 3.76 eV. That share is 1/ε∞, with ε∞ = 3.94 from r²SCAN's linear response for F1-1, since this one's own ε∞ wasn't calculated. Adding the shift gives 3.77 eV.
The density of states per eV and atom, smeared by 0.1 eV, against the energy in eV from the valence top. An orbital's share counts only what lies in the atoms' spheres. Energies with no states are left out. Columns: total, O p, Rb d, Ag d, Sb s, Sb p.
-8.0: 0.15 0.05 0.00 0.00 0.04 0.01
-7.8: 0.10 0.03 0.00 0.00 0.02 0.01
-7.6: 0.09 0.03 0.00 0.00 0.02 0.01
-7.4: 0.09 0.04 0.00 0.00 0.02 0.01
-7.2: 0.08 0.03 0.00 0.00 0.01 0.01
-7.0: 0.08 0.03 0.00 0.00 0.01 0.01
-6.8: 0.03 0.01 0.00 0.00 0.00 0.01
-6.6: 0.02 0.01 0.00 0.00 0.00 0.00
-6.4: 0.20 0.10 0.00 0.00 0.01 0.04
-6.2: 0.26 0.13 0.00 0.00 0.01 0.05
-6.0: 0.24 0.11 0.00 0.00 0.01 0.04
-5.8: 0.33 0.15 0.00 0.00 0.00 0.05
-5.6: 0.43 0.20 0.00 0.01 0.00 0.07
-5.4: 0.55 0.27 0.00 0.01 0.00 0.09
-5.2: 0.53 0.25 0.00 0.00 0.00 0.07
-5.0: 0.48 0.24 0.00 0.00 0.00 0.07
-4.8: 0.39 0.20 0.00 0.00 0.00 0.05
-4.6: 0.34 0.18 0.00 0.01 0.00 0.04
-4.4: 0.55 0.29 0.00 0.01 0.00 0.06
-4.2: 0.52 0.27 0.00 0.01 0.00 0.05
-4.0: 0.57 0.31 0.00 0.02 0.00 0.05
-3.8: 0.38 0.21 0.00 0.02 0.00 0.02
-3.6: 0.41 0.22 0.00 0.02 0.00 0.02
-3.4: 0.43 0.23 0.00 0.03 0.00 0.01
-3.2: 0.47 0.25 0.00 0.06 0.00 0.01
-3.0: 0.57 0.32 0.00 0.07 0.00 0.02
-2.8: 0.80 0.45 0.00 0.11 0.00 0.02
-2.6: 0.92 0.51 0.00 0.13 0.00 0.01
-2.4: 1.09 0.60 0.00 0.18 0.00 0.01
-2.2: 1.10 0.66 0.00 0.14 0.00 0.01
-2.0: 1.13 0.69 0.00 0.14 0.00 0.01
-1.8: 1.06 0.61 0.00 0.19 0.00 0.01
-1.6: 1.00 0.63 0.00 0.12 0.00 0.00
-1.4: 0.72 0.46 0.00 0.08 0.00 0.00
-1.2: 0.75 0.49 0.00 0.08 0.00 0.00
-1.0: 0.75 0.48 0.00 0.09 0.00 0.00
-0.8: 0.53 0.30 0.00 0.10 0.00 0.00
-0.6: 0.59 0.29 0.00 0.16 0.00 0.00
-0.4: 0.32 0.16 0.00 0.08 0.00 0.00
-0.2: 0.09 0.04 0.00 0.02 0.00 0.00
0.0: 0.14 0.06 0.00 0.02 0.00 0.00
0.2: 0.01 0.00 0.00 0.00 0.00 0.00
2.0: 0.01 0.00 0.00 0.00 0.00 0.00
2.2: 0.07 0.02 0.00 0.00 0.01 0.00
2.4: 0.08 0.02 0.00 0.00 0.01 0.00
2.6: 0.07 0.02 0.00 0.00 0.01 0.00
2.8: 0.04 0.01 0.00 0.00 0.01 0.00
3.0: 0.08 0.02 0.00 0.00 0.02 0.00
3.2: 0.14 0.03 0.00 0.00 0.02 0.00
3.4: 0.08 0.02 0.00 0.00 0.01 0.00
3.6: 0.12 0.04 0.00 0.00 0.03 0.00
3.8: 0.19 0.05 0.00 0.00 0.04 0.00
4.0: 0.24 0.07 0.00 0.00 0.05 0.00
4.2: 0.26 0.08 0.00 0.00 0.06 0.01
4.4: 0.30 0.09 0.00 0.00 0.06 0.01
4.6: 0.30 0.09 0.00 0.00 0.06 0.01
4.8: 0.16 0.05 0.00 0.00 0.04 0.01
5.0: 0.19 0.05 0.00 0.00 0.04 0.01
5.2: 0.16 0.05 0.00 0.00 0.03 0.01
5.4: 0.18 0.05 0.00 0.00 0.03 0.01
5.6: 0.17 0.04 0.00 0.00 0.02 0.01
5.8: 0.24 0.06 0.00 0.00 0.04 0.02
6.0: 0.27 0.05 0.01 0.00 0.03 0.03
6.2: 0.22 0.03 0.01 0.00 0.01 0.03
6.4: 0.26 0.03 0.01 0.00 0.00 0.04
6.6: 0.27 0.03 0.02 0.00 0.00 0.04
6.8: 0.19 0.02 0.01 0.00 0.00 0.03
7.0: 0.18 0.02 0.01 0.00 0.00 0.02
7.2: 0.21 0.02 0.01 0.00 0.00 0.03
7.4: 0.23 0.03 0.01 0.00 0.00 0.03
7.6: 0.25 0.03 0.02 0.00 0.00 0.03
7.8: 0.37 0.05 0.03 0.00 0.00 0.06
8.0: 0.36 0.04 0.04 0.00 0.00 0.06
8.2: 0.37 0.05 0.04 0.00 0.00 0.06
8.4: 0.33 0.04 0.03 0.00 0.00 0.06
8.6: 0.38 0.05 0.04 0.00 0.00 0.07
8.8: 0.42 0.06 0.05 0.00 0.00 0.07
9.0: 0.40 0.06 0.04 0.00 0.00 0.07
9.2: 0.40 0.06 0.05 0.00 0.00 0.07
9.4: 0.43 0.07 0.05 0.00 0.00 0.07
9.6: 0.48 0.08 0.06 0.00 0.00 0.08
9.8: 0.51 0.08 0.06 0.00 0.00 0.09
10.0: 0.48 0.08 0.06 0.00 0.00 0.09
10.2: 0.46 0.08 0.06 0.00 0.00 0.09

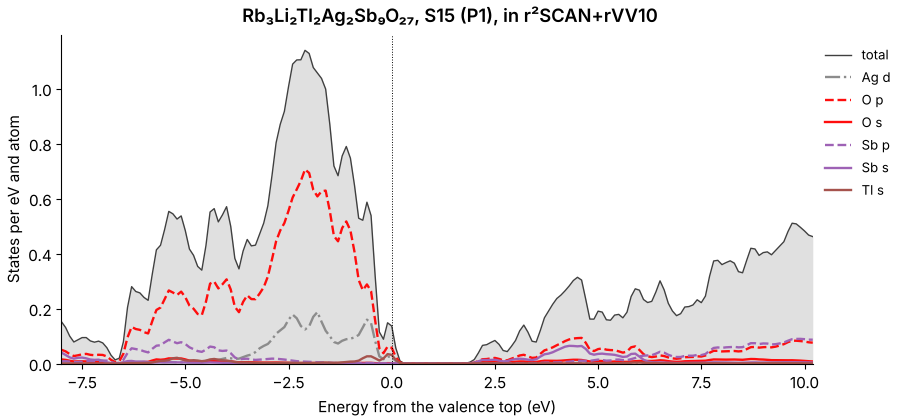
Density of states of S15, smeared by 0.1 eV. The gap on the k-mesh is 1.98 eV. The valence top has most weight on O p, and the conduction bottom on O p. No bands along a path were calculated for this cell of 45 atoms.

S16, an ordered state, has 45 atoms in the cell that was calculated.
Relaxed:
P1; a 7.704, b 9.068, c 10.179, α 69.5, β 80.8, γ 85.8
Rb 0.488 0.814 0.028
Rb 0.225 0.059 0.306
Rb 0.473 0.413 0.018
Li 0.003 0.831 0.257
Li 0.619 0.052 0.631
Tl 0.140 0.448 0.318
Tl 0.753 0.383 0.699
Ag 0.880 0.717 0.667
Ag 0.920 0.090 0.661
Sb 0.979 0.114 0.000
Sb 0.689 0.325 0.358
Sb 0.302 0.561 0.666
Sb 0.976 0.447 0.997
Sb 0.679 0.656 0.361
Sb 0.307 0.889 0.669
Sb 0.972 0.782 0.993
Sb 0.695 0.988 0.363
Sb 0.308 0.229 0.671
O 0.816 0.116 0.453
O 0.215 0.439 0.562
O 0.885 0.372 0.202
O 0.396 0.349 0.777
O 0.814 0.640 0.953
O 0.540 0.925 0.547
O 0.137 0.257 0.037
O 0.556 0.527 0.281
O 0.079 0.182 0.796
O 0.820 0.455 0.433
O 0.216 0.778 0.556
O 0.874 0.708 0.199
O 0.392 0.676 0.777
O 0.820 0.977 0.954
O 0.541 0.259 0.548
O 0.131 0.593 0.034
O 0.561 0.865 0.285
O 0.068 0.523 0.791
O 0.829 0.781 0.436
O 0.225 0.109 0.559
O 0.894 0.032 0.209
O 0.408 0.012 0.770
O 0.817 0.300 0.970
O 0.535 0.592 0.546
O 0.127 0.913 0.052
O 0.567 0.191 0.285
O 0.072 0.859 0.788
Rb has 6 or 8 O at 2.75–3.35 Å (uncounted ones from 3.34); Li has 4 O at 1.84–2.11 Å; Tl has 5 O at 2.52–3.06 Å (uncounted ones from 3.08); Ag has 4 or 5 O at 2.30–2.72 Å (uncounted ones from 2.79); Sb has 6 O at 1.94–2.07 Å.
By those neighbours, the Rb polyhedra share corners and edges with one another and form chains; no two Li share an anion; the Tl polyhedra share corners with one another and form isolated groups; the Ag polyhedra share corners with one another and form isolated groups; the Sb polyhedra share corners and edges with one another and form sheets. All the bonds between cations and anions together form a three-dimensional network.
Volume 14.60 Å³/atom. Energy +4.0 meV/atom above DFT's lowest, where the learned potential had +1.7 above its own lowest of these.
On the final k-mesh, 3×3×3, the largest force is 0.009 eV/Å.
The gap is 1.91 eV, and the smallest direct one 2.11 eV.
The valence top lies at k = (-0.333, -0.333, 0.333) in the calculated cell's axes, and is 49% O p, 27% Tl s and 19% Ag d. Its inverse masses along x, y and z are 0.45, 0.15 and 0.50 per electron mass.
The conduction bottom lies at k = (0.000, 0.000, 0.000) in the calculated cell's axes, and is 31% O p, 31% Sb s, 14% O s, 10% Tl s and 4% Sb d. Its inverse masses along x, y and z are 0.88, 1.38 and 1.13 per electron mass.
The relaxation and the bands in r²SCAN+rVV10 took 14174 s on 16 CPU cores (AMD EPYC), not counting earlier runs of it.
In our DFT code, on that code's own k-mesh, r²SCAN without rVV10 gives a gap of 1.92 eV and the hybrid with 25.4% exact exchange 3.70 eV. That share is 1/ε∞, with ε∞ = 3.94 from r²SCAN's linear response for F1-1, since this one's own ε∞ wasn't calculated. Adding the shift gives 3.70 eV.

S23, an ordered state, has 45 atoms in the cell that was calculated.
Its relaxation, from the learned potential's structure, with the volume in Å³/atom, the pressure in GPa, the largest force in eV/Å and the energy in meV/atom above the last step's:
13.706 +2.91 0.340 +2.75
13.959 +1.67 0.345 +2.42
13.916 +0.77 0.154 +0.52
13.916 +0.91 0.152 +0.52
13.677 +1.86 0.167 +1.09
13.884 -0.02 0.017 -0.01
13.884 -0.03 0.017 +0.03
13.648 +1.19 0.067 +0.81
13.855 +0.09 0.013 0.00
Relaxed:
P1; a 8.121, b 9.102, c 9.637, α 71.7, β 88.3, γ 67.9
Rb 0.518 0.806 0.031
Rb 0.511 0.189 0.027
Rb 0.771 0.318 0.279
Li 0.004 0.962 0.646
Li 0.351 0.831 0.684
Tl 0.865 0.601 0.328
Tl 0.858 0.939 0.313
Ag 0.198 0.229 0.681
Ag 0.223 0.535 0.685
Sb 0.036 0.008 0.974
Sb 0.310 0.788 0.365
Sb 0.683 0.558 0.671
Sb 0.026 0.342 0.982
Sb 0.297 0.124 0.365
Sb 0.677 0.897 0.666
Sb 0.039 0.675 0.973
Sb 0.313 0.456 0.356
Sb 0.676 0.232 0.667
O 0.761 0.075 0.545
O 0.155 0.975 0.446
O 0.157 0.898 0.177
O 0.192 0.814 0.906
O 0.592 0.720 0.785
O 0.432 0.681 0.568
O 0.459 0.596 0.296
O 0.879 0.547 0.034
O 0.924 0.445 0.775
O 0.756 0.411 0.544
O 0.154 0.323 0.430
O 0.136 0.236 0.185
O 0.193 0.140 0.928
O 0.598 0.050 0.787
O 0.426 0.011 0.567
O 0.446 0.934 0.295
O 0.884 0.873 0.032
O 0.926 0.785 0.766
O 0.754 0.744 0.546
O 0.159 0.648 0.429
O 0.157 0.572 0.174
O 0.191 0.469 0.926
O 0.597 0.383 0.787
O 0.436 0.345 0.557
O 0.450 0.257 0.295
O 0.877 0.203 0.033
O 0.927 0.111 0.766
Rb has 7 or 8 O at 2.68–3.15 Å (uncounted ones from 3.25); Li has 3 or 4 O at 1.94–2.25 Å; Tl has 6 or 7 O at 2.63–3.05 Å; Ag has 4 O at 2.24–2.66 Å (uncounted ones from 2.71); Sb has 6 O at 1.94–2.06 Å.
By those neighbours, the Rb polyhedra share edges and faces with one another and form chains; no two Li share an anion; the Tl polyhedra share edges with one another and form isolated groups; the Ag polyhedra share corners with one another and form isolated groups; the Sb polyhedra share corners and edges with one another and form sheets. All the bonds between cations and anions together form a three-dimensional network.

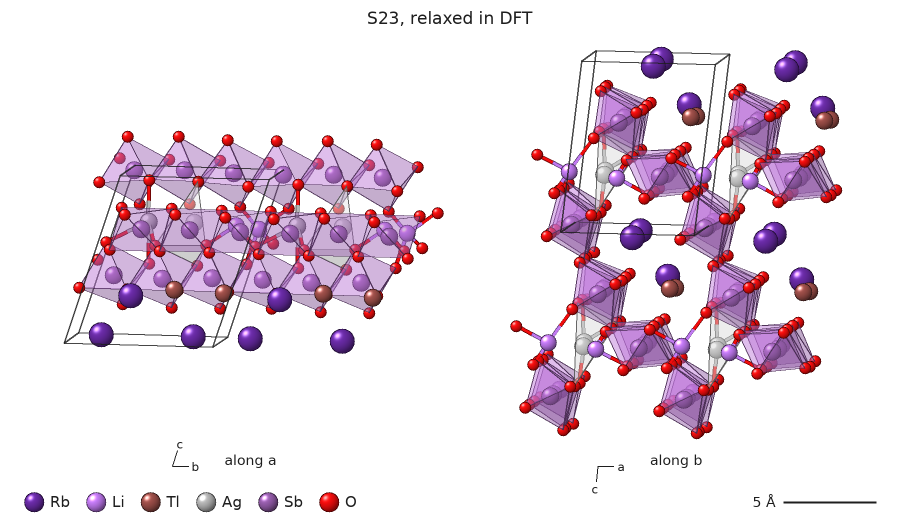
S23, relaxed in DFT, seen along a (left) and along b (right), with its conventional cell outlined. Polyhedra are drawn round Ag and Sb where four to nine neighbours enclose it, and the bonds of Rb and Tl are left out.

Volume 13.85 Å³/atom. Energy +2.3 meV/atom above DFT's lowest, where the learned potential had +2.1 above its own lowest of these.
On the final k-mesh, 3×3×3, the largest force is 0.013 eV/Å.
The gap is 1.58 eV, and the smallest direct one 1.66 eV.
The valence top lies at k = (-0.333, 0.333, 0.333) in the calculated cell's axes, and is 60% Ag d and 36% O p. Its inverse masses along x, y and z are 0.04, 0.14 and 0.37 per electron mass.
The conduction bottom lies at k = (0.000, 0.000, 0.000) in the calculated cell's axes, and is 33% Sb s, 31% O p, 16% O s, 4% Tl s and 4% Sb d. Its inverse masses along x, y and z are 0.82, 2.40 and 1.08 per electron mass.
The relaxation and the bands in r²SCAN+rVV10 took 3184 s on 16 CPU cores (AMD EPYC), not counting earlier runs of it.
In our DFT code, on that code's own k-mesh, r²SCAN without rVV10 gives a gap of 1.60 eV and the hybrid with 25.4% exact exchange 3.77 eV. That share is 1/ε∞, with ε∞ = 3.94 from r²SCAN's linear response for F1-1, since this one's own ε∞ wasn't calculated. Adding the shift gives 3.75 eV.
The density of states per eV and atom, smeared by 0.1 eV, against the energy in eV from the valence top. An orbital's share counts only what lies in the atoms' spheres. Energies with no states are left out. Columns: total, O p, Rb d, Ag d, Sb s, Sb p, Sb d.
-8.0: 0.09 0.03 0.00 0.00 0.02 0.01 0.00
-7.8: 0.09 0.03 0.00 0.00 0.02 0.01 0.00
-7.6: 0.07 0.03 0.00 0.00 0.01 0.01 0.00
-7.4: 0.09 0.03 0.00 0.00 0.02 0.01 0.00
-7.2: 0.05 0.02 0.00 0.00 0.00 0.01 0.00
-7.0: 0.03 0.01 0.00 0.00 0.00 0.01 0.00
-6.8: 0.15 0.07 0.00 0.00 0.00 0.03 0.00
-6.6: 0.27 0.13 0.00 0.00 0.01 0.05 0.00
-6.4: 0.30 0.13 0.00 0.00 0.01 0.05 0.00
-6.2: 0.27 0.12 0.00 0.00 0.01 0.04 0.00
-6.0: 0.35 0.17 0.00 0.00 0.01 0.06 0.01
-5.8: 0.50 0.24 0.00 0.00 0.00 0.08 0.01
-5.6: 0.56 0.28 0.00 0.00 0.00 0.09 0.01
-5.4: 0.53 0.27 0.00 0.00 0.00 0.08 0.01
-5.2: 0.37 0.19 0.00 0.00 0.00 0.05 0.01
-5.0: 0.32 0.17 0.00 0.00 0.00 0.04 0.01
-4.8: 0.44 0.24 0.00 0.01 0.00 0.05 0.01
-4.6: 0.53 0.29 0.00 0.01 0.00 0.06 0.02
-4.4: 0.51 0.28 0.00 0.01 0.00 0.05 0.02
-4.2: 0.38 0.21 0.00 0.01 0.00 0.03 0.01
-4.0: 0.36 0.19 0.00 0.01 0.00 0.02 0.01
-3.8: 0.44 0.24 0.00 0.01 0.00 0.02 0.02
-3.6: 0.46 0.26 0.00 0.02 0.00 0.02 0.02
-3.4: 0.56 0.33 0.00 0.03 0.00 0.02 0.02
-3.2: 0.62 0.37 0.00 0.04 0.00 0.02 0.03
-3.0: 0.77 0.47 0.00 0.06 0.00 0.01 0.03
-2.8: 1.01 0.63 0.00 0.07 0.00 0.01 0.05
-2.6: 1.18 0.76 0.00 0.08 0.00 0.01 0.06
-2.4: 1.05 0.66 0.00 0.10 0.00 0.01 0.04
-2.2: 0.95 0.59 0.00 0.10 0.00 0.01 0.02
-2.0: 0.90 0.55 0.00 0.13 0.00 0.00 0.02
-1.8: 0.78 0.47 0.00 0.11 0.00 0.00 0.01
-1.6: 0.78 0.46 0.00 0.13 0.00 0.00 0.01
-1.4: 0.88 0.50 0.00 0.18 0.00 0.00 0.01
-1.2: 0.74 0.43 0.00 0.12 0.00 0.00 0.01
-1.0: 0.59 0.28 0.00 0.16 0.00 0.00 0.01
-0.8: 0.55 0.21 0.00 0.23 0.00 0.00 0.00
-0.6: 0.10 0.04 0.00 0.04 0.00 0.00 0.00
-0.4: 0.07 0.02 0.00 0.04 0.00 0.00 0.00
-0.2: 0.20 0.06 0.00 0.10 0.00 0.00 0.00
0.0: 0.16 0.05 0.00 0.09 0.00 0.00 0.00
0.2: 0.01 0.00 0.00 0.01 0.00 0.00 0.00
1.6: 0.02 0.00 0.00 0.00 0.00 0.00 0.00
1.8: 0.04 0.01 0.00 0.00 0.01 0.00 0.00
2.0: 0.03 0.01 0.00 0.00 0.01 0.00 0.00
2.2: 0.07 0.02 0.00 0.00 0.02 0.00 0.00
2.4: 0.08 0.02 0.00 0.00 0.02 0.00 0.00
2.6: 0.03 0.01 0.00 0.00 0.01 0.00 0.00
2.8: 0.05 0.02 0.00 0.00 0.01 0.00 0.00
3.0: 0.10 0.03 0.00 0.00 0.02 0.00 0.00
3.2: 0.16 0.05 0.00 0.00 0.04 0.00 0.00
3.4: 0.11 0.03 0.00 0.00 0.02 0.00 0.00
3.6: 0.16 0.05 0.00 0.00 0.04 0.00 0.00
3.8: 0.27 0.09 0.00 0.00 0.07 0.01 0.00
4.0: 0.23 0.06 0.00 0.00 0.04 0.01 0.00
4.2: 0.25 0.07 0.00 0.00 0.05 0.01 0.00
4.4: 0.23 0.07 0.00 0.00 0.05 0.01 0.00
4.6: 0.21 0.06 0.00 0.00 0.03 0.01 0.00
4.8: 0.24 0.07 0.00 0.00 0.04 0.01 0.00
5.0: 0.26 0.06 0.00 0.00 0.03 0.02 0.00
5.2: 0.25 0.06 0.00 0.00 0.03 0.02 0.00
5.4: 0.27 0.06 0.00 0.00 0.03 0.02 0.00
5.6: 0.33 0.07 0.01 0.00 0.03 0.03 0.00
5.8: 0.25 0.04 0.01 0.00 0.02 0.02 0.00
6.0: 0.20 0.03 0.01 0.00 0.01 0.02 0.00
6.2: 0.19 0.03 0.01 0.00 0.01 0.03 0.00
6.4: 0.22 0.03 0.01 0.00 0.00 0.03 0.00
6.6: 0.14 0.02 0.01 0.00 0.00 0.03 0.00
6.8: 0.10 0.01 0.01 0.00 0.00 0.02 0.00
7.0: 0.17 0.02 0.01 0.00 0.00 0.03 0.00
7.2: 0.22 0.03 0.02 0.00 0.00 0.04 0.00
7.4: 0.27 0.03 0.02 0.00 0.00 0.05 0.00
7.6: 0.30 0.04 0.03 0.00 0.00 0.05 0.00
7.8: 0.38 0.05 0.04 0.00 0.00 0.07 0.00
8.0: 0.41 0.05 0.04 0.00 0.00 0.07 0.00
8.2: 0.36 0.05 0.04 0.00 0.00 0.06 0.00
8.4: 0.38 0.05 0.04 0.00 0.00 0.07 0.00
8.6: 0.43 0.07 0.05 0.00 0.00 0.08 0.00
8.8: 0.39 0.06 0.04 0.00 0.00 0.07 0.00
9.0: 0.35 0.06 0.04 0.00 0.00 0.06 0.00
9.2: 0.38 0.06 0.04 0.00 0.00 0.07 0.00
9.4: 0.41 0.07 0.04 0.00 0.00 0.09 0.00
9.6: 0.47 0.09 0.05 0.00 0.00 0.10 0.01
9.8: 0.47 0.08 0.05 0.00 0.00 0.09 0.01
10.0: 0.40 0.07 0.05 0.00 0.00 0.08 0.01
10.2: 0.39 0.07 0.05 0.00 0.00 0.08 0.01

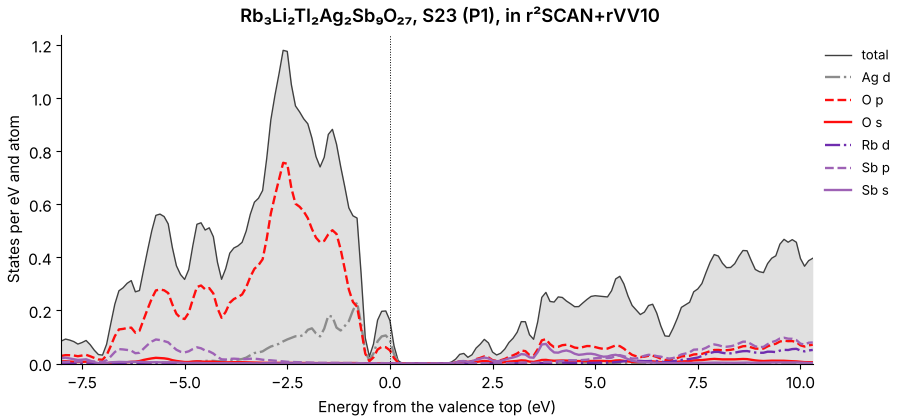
Density of states of S23, smeared by 0.1 eV. The gap on the k-mesh is 1.58 eV. The valence top has most weight on Ag d, and the conduction bottom on Sb s. No bands along a path were calculated for this cell of 45 atoms.

S29, an ordered state, has 45 atoms in the cell that was calculated.
Its relaxation, from the learned potential's structure, with the volume in Å³/atom, the pressure in GPa, the largest force in eV/Å and the energy in meV/atom above the last step's:
13.755 +2.90 0.341 +2.82
13.997 +1.87 0.346 +2.63
13.997 +1.87 0.342 +2.63
13.755 +2.88 0.340 +2.84
13.972 +0.58 0.144 +0.49
13.898 +0.12 0.047 +0.10
13.901 -0.06 0.062 +0.02
13.901 -0.01 0.066 +0.05
13.669 +0.96 0.087 +0.71
13.901 -0.07 0.064 +0.05
13.669 +1.02 0.074 +0.71
13.874 +0.04 0.018 0.00
Relaxed:
P1; a 8.122, b 9.103, c 9.641, α 71.5, β 88.4, γ 68.2
Rb 0.522 0.799 0.036
Rb 0.510 0.187 0.030
Rb 0.772 0.313 0.283
Li 0.007 0.960 0.647
Li 0.353 0.820 0.691
Tl 0.870 0.593 0.333
Tl 0.860 0.934 0.314
Ag 0.230 0.212 0.692
Ag 0.165 0.550 0.676
Sb 0.039 0.002 0.978
Sb 0.313 0.781 0.370
Sb 0.684 0.552 0.675
Sb 0.028 0.337 0.987
Sb 0.298 0.117 0.370
Sb 0.680 0.891 0.670
Sb 0.043 0.669 0.978
Sb 0.317 0.448 0.361
Sb 0.679 0.226 0.672
O 0.763 0.070 0.549
O 0.157 0.967 0.451
O 0.159 0.892 0.182
O 0.195 0.808 0.911
O 0.595 0.713 0.790
O 0.434 0.675 0.572
O 0.461 0.590 0.301
O 0.881 0.541 0.038
O 0.925 0.440 0.780
O 0.757 0.406 0.547
O 0.158 0.316 0.436
O 0.136 0.231 0.191
O 0.196 0.135 0.933
O 0.601 0.043 0.791
O 0.428 0.003 0.572
O 0.447 0.930 0.299
O 0.888 0.866 0.036
O 0.930 0.779 0.770
O 0.758 0.737 0.550
O 0.161 0.642 0.431
O 0.161 0.564 0.178
O 0.192 0.464 0.928
O 0.602 0.375 0.792
O 0.439 0.338 0.561
O 0.452 0.250 0.299
O 0.880 0.196 0.037
O 0.929 0.105 0.770
Rb has 7 or 9 O at 2.66–3.25 Å (uncounted ones from 3.33); Li has 3 or 4 O at 1.94–2.22 Å; Tl has 6 or 7 O at 2.62–3.02 Å; Ag has 4 O at 2.24–2.63 Å; Sb has 6 O at 1.94–2.07 Å.
By those neighbours, the Rb polyhedra share edges and faces with one another and form chains; no two Li share an anion; the Tl polyhedra share edges with one another and form isolated groups; no two Ag share an anion; the Sb polyhedra share corners and edges with one another and form sheets. All the bonds between cations and anions together form a three-dimensional network.

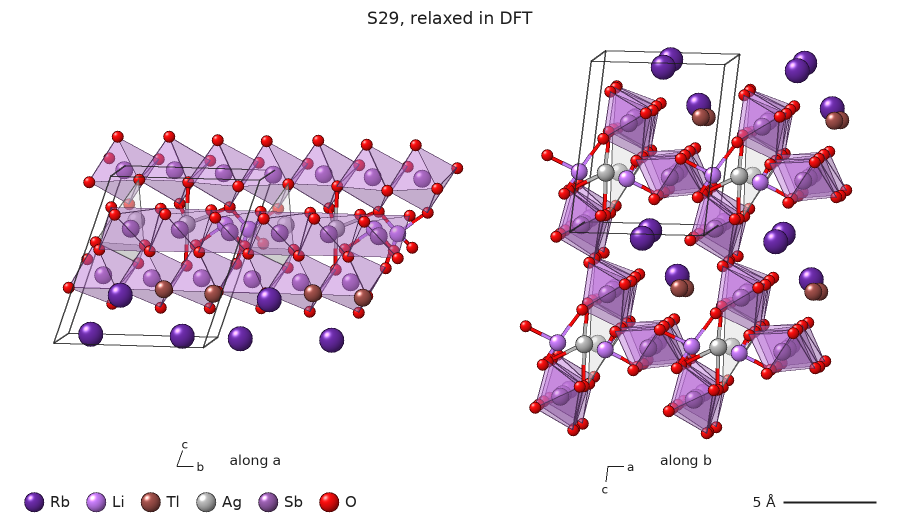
S29, relaxed in DFT, seen along a (left) and along b (right), with its conventional cell outlined. Polyhedra are drawn round Ag and Sb where four to nine neighbours enclose it, and the bonds of Rb and Tl are left out.

Volume 13.87 Å³/atom. Energy +2.5 meV/atom above DFT's lowest, where the learned potential had +2.3 above its own lowest of these.
On the final k-mesh, 3×3×3, the largest force is 0.021 eV/Å.
The gap is 1.58 eV, and the smallest direct one 1.65 eV.
The valence top lies at k = (0.333, 0.333, 0.333) in the calculated cell's axes, and is 60% Ag d and 36% O p. Its inverse masses along x, y and z are 0.08, 0.10 and 0.42 per electron mass.
The conduction bottom lies at k = (0.000, 0.000, 0.000) in the calculated cell's axes, and is 33% Sb s, 31% O p, 16% O s, 4% Tl s and 4% Sb d. Its inverse masses along x, y and z are 0.82, 2.42 and 1.08 per electron mass.
The relaxation and the bands in r²SCAN+rVV10 took 31772 s on 16 CPU cores (AMD EPYC), not counting earlier runs of it.
In our DFT code, on that code's own k-mesh, r²SCAN without rVV10 gives a gap of 1.59 eV and the hybrid with 25.4% exact exchange 3.77 eV. That share is 1/ε∞, with ε∞ = 3.94 from r²SCAN's linear response for F1-1, since this one's own ε∞ wasn't calculated. Adding the shift gives 3.76 eV.
The density of states per eV and atom, smeared by 0.1 eV, against the energy in eV from the valence top. An orbital's share counts only what lies in the atoms' spheres. Energies with no states are left out. Columns: total, O p, Rb d, Ag d, Sb s, Sb p, Sb d.
-8.0: 0.09 0.03 0.00 0.00 0.02 0.01 0.00
-7.8: 0.09 0.03 0.00 0.00 0.02 0.01 0.00
-7.6: 0.07 0.03 0.00 0.00 0.01 0.01 0.00
-7.4: 0.09 0.03 0.00 0.00 0.02 0.01 0.00
-7.2: 0.05 0.02 0.00 0.00 0.00 0.01 0.00
-7.0: 0.03 0.02 0.00 0.00 0.00 0.01 0.00
-6.8: 0.15 0.07 0.00 0.00 0.00 0.03 0.00
-6.6: 0.27 0.13 0.00 0.00 0.01 0.05 0.00
-6.4: 0.31 0.14 0.00 0.00 0.01 0.05 0.00
-6.2: 0.26 0.11 0.00 0.00 0.01 0.04 0.00
-6.0: 0.36 0.17 0.00 0.00 0.01 0.06 0.01
-5.8: 0.50 0.24 0.00 0.00 0.00 0.08 0.01
-5.6: 0.56 0.28 0.00 0.01 0.00 0.09 0.01
-5.4: 0.53 0.26 0.00 0.00 0.00 0.08 0.01
-5.2: 0.38 0.19 0.00 0.00 0.00 0.05 0.01
-5.0: 0.32 0.17 0.00 0.00 0.00 0.04 0.01
-4.8: 0.44 0.24 0.00 0.01 0.00 0.05 0.01
-4.6: 0.52 0.29 0.00 0.01 0.00 0.06 0.02
-4.4: 0.53 0.29 0.00 0.01 0.00 0.05 0.02
-4.2: 0.37 0.20 0.00 0.01 0.00 0.02 0.01
-4.0: 0.36 0.20 0.00 0.01 0.00 0.02 0.01
-3.8: 0.45 0.25 0.00 0.02 0.00 0.02 0.02
-3.6: 0.45 0.26 0.00 0.02 0.00 0.02 0.02
-3.4: 0.54 0.31 0.00 0.03 0.00 0.02 0.02
-3.2: 0.65 0.39 0.00 0.05 0.00 0.02 0.03
-3.0: 0.78 0.47 0.00 0.06 0.00 0.01 0.03
-2.8: 1.01 0.63 0.00 0.07 0.00 0.01 0.05
-2.6: 1.17 0.75 0.00 0.08 0.00 0.01 0.06
-2.4: 1.03 0.65 0.00 0.09 0.00 0.01 0.04
-2.2: 0.92 0.57 0.00 0.10 0.00 0.01 0.02
-2.0: 0.91 0.55 0.00 0.13 0.00 0.00 0.02
-1.8: 0.79 0.48 0.00 0.11 0.00 0.00 0.01
-1.6: 0.78 0.46 0.00 0.14 0.00 0.00 0.01
-1.4: 0.90 0.51 0.00 0.19 0.00 0.00 0.01
-1.2: 0.83 0.47 0.00 0.15 0.00 0.00 0.01
-1.0: 0.49 0.25 0.00 0.11 0.00 0.00 0.01
-0.8: 0.47 0.18 0.00 0.19 0.00 0.00 0.00
-0.6: 0.17 0.06 0.00 0.08 0.00 0.00 0.00
-0.4: 0.09 0.03 0.00 0.04 0.00 0.00 0.00
-0.2: 0.19 0.06 0.00 0.10 0.00 0.00 0.00
0.0: 0.16 0.05 0.00 0.08 0.00 0.00 0.00
0.2: 0.01 0.00 0.00 0.01 0.00 0.00 0.00
1.6: 0.02 0.00 0.00 0.00 0.00 0.00 0.00
1.8: 0.04 0.01 0.00 0.00 0.01 0.00 0.00
2.0: 0.04 0.01 0.00 0.00 0.01 0.00 0.00
2.2: 0.07 0.02 0.00 0.00 0.02 0.00 0.00
2.4: 0.08 0.02 0.00 0.00 0.02 0.00 0.00
2.6: 0.03 0.01 0.00 0.00 0.01 0.00 0.00
2.8: 0.06 0.02 0.00 0.00 0.01 0.00 0.00
3.0: 0.10 0.03 0.00 0.00 0.02 0.00 0.00
3.2: 0.16 0.05 0.00 0.00 0.04 0.00 0.00
3.4: 0.11 0.03 0.00 0.00 0.02 0.00 0.00
3.6: 0.17 0.06 0.00 0.00 0.05 0.00 0.00
3.8: 0.27 0.09 0.00 0.00 0.07 0.01 0.00
4.0: 0.23 0.06 0.00 0.00 0.04 0.01 0.00
4.2: 0.25 0.07 0.00 0.00 0.05 0.01 0.00
4.4: 0.23 0.07 0.00 0.00 0.04 0.01 0.00
4.6: 0.22 0.06 0.00 0.00 0.03 0.01 0.00
4.8: 0.23 0.07 0.00 0.00 0.04 0.01 0.00
5.0: 0.25 0.06 0.00 0.00 0.03 0.02 0.00
5.2: 0.24 0.05 0.00 0.00 0.02 0.02 0.00
5.4: 0.29 0.06 0.00 0.00 0.03 0.02 0.00
5.6: 0.33 0.07 0.01 0.00 0.03 0.03 0.00
5.8: 0.25 0.04 0.01 0.00 0.02 0.02 0.00
6.0: 0.20 0.03 0.01 0.00 0.01 0.02 0.00
6.2: 0.20 0.03 0.01 0.00 0.01 0.03 0.00
6.4: 0.22 0.03 0.01 0.00 0.00 0.03 0.00
6.6: 0.14 0.02 0.01 0.00 0.00 0.02 0.00
6.8: 0.11 0.01 0.01 0.00 0.00 0.02 0.00
7.0: 0.18 0.02 0.01 0.00 0.00 0.03 0.00
7.2: 0.22 0.03 0.02 0.00 0.00 0.04 0.00
7.4: 0.28 0.04 0.02 0.00 0.00 0.05 0.00
7.6: 0.30 0.04 0.03 0.00 0.00 0.05 0.00
7.8: 0.38 0.05 0.04 0.00 0.00 0.07 0.00
8.0: 0.41 0.05 0.04 0.00 0.00 0.07 0.00
8.2: 0.35 0.05 0.04 0.00 0.00 0.06 0.00
8.4: 0.39 0.06 0.04 0.00 0.00 0.07 0.00
8.6: 0.41 0.06 0.05 0.00 0.00 0.08 0.00
8.8: 0.39 0.06 0.04 0.00 0.00 0.07 0.00
9.0: 0.35 0.06 0.04 0.00 0.00 0.06 0.00
9.2: 0.38 0.07 0.04 0.00 0.00 0.07 0.00
9.4: 0.40 0.07 0.04 0.00 0.00 0.09 0.00
9.6: 0.45 0.08 0.05 0.00 0.00 0.09 0.01
9.8: 0.47 0.08 0.06 0.00 0.00 0.09 0.01
10.0: 0.41 0.07 0.05 0.00 0.00 0.08 0.01
10.2: 0.37 0.06 0.05 0.00 0.00 0.07 0.01
10.4: 0.34 0.06 0.04 0.00 0.00 0.07 0.01
10.6: 0.11 0.02 0.01 0.00 0.00 0.02 0.00

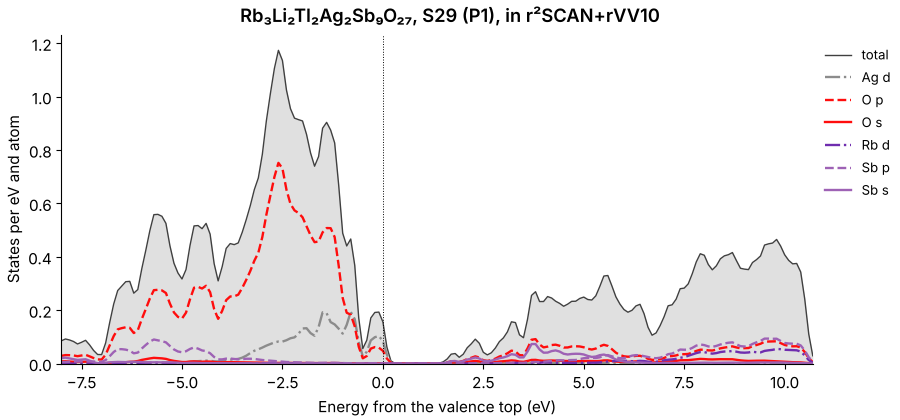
Density of states of S29, smeared by 0.1 eV. The gap on the k-mesh is 1.58 eV. The valence top has most weight on Ag d, and the conduction bottom on Sb s. No bands along a path were calculated for this cell of 45 atoms.

S3, an ordered state, has 45 atoms in the cell that was calculated.
Its relaxation, from the learned potential's structure, with the volume in Å³/atom, the pressure in GPa, the largest force in eV/Å and the energy in meV/atom above the last step's:
14.168 +2.78 0.352 +2.51
14.442 +1.30 0.355 +1.86
14.386 +0.02 0.120 +0.10
14.386 +0.02 0.070 +0.12
14.111 +1.32 0.064 +1.25
14.381 -0.02 0.043 0.00
14.402 -0.09 0.065 +0.13
14.398 -0.12 0.019 0.00
Relaxed:
P1; a 8.102, b 9.069, c 10.163, α 105.6, β 91.1, γ 114.3
Rb 0.203 0.390 0.702
Rb 0.490 0.947 0.981
Rb 0.483 0.340 0.985
Li 0.995 0.603 0.789
Li 0.012 0.930 0.784
Tl 0.232 0.789 0.640
Tl 0.824 0.383 0.334
Ag 0.885 0.071 0.348
Ag 0.792 0.712 0.325
Sb 0.972 0.829 0.036
Sb 0.332 0.053 0.343
Sb 0.695 0.276 0.653
Sb 0.985 0.494 0.026
Sb 0.350 0.719 0.325
Sb 0.714 0.949 0.643
Sb 0.984 0.164 0.023
Sb 0.335 0.385 0.339
Sb 0.692 0.610 0.653
O 0.240 0.219 0.447
O 0.864 0.816 0.597
O 0.080 0.926 0.232
O 0.550 0.409 0.716
O 0.136 0.032 0.976
O 0.571 0.180 0.464
O 0.819 0.613 0.076
O 0.422 0.217 0.233
O 0.869 0.400 0.829
O 0.254 0.877 0.444
O 0.857 0.491 0.607
O 0.102 0.595 0.217
O 0.557 0.070 0.711
O 0.130 0.705 0.973
O 0.594 0.843 0.448
O 0.815 0.276 0.056
O 0.427 0.895 0.231
O 0.881 0.058 0.822
O 0.254 0.561 0.443
O 0.855 0.156 0.587
O 0.090 0.262 0.221
O 0.552 0.748 0.706
O 0.145 0.373 0.977
O 0.577 0.509 0.460
O 0.819 0.955 0.073
O 0.437 0.549 0.229
O 0.864 0.732 0.833
Rb has 5 or 7 O at 2.72–3.26 Å (uncounted ones from 3.27); Li has 4 O at 1.85–1.99 Å; Tl has 3 or 7 O at 2.32–2.98 Å (uncounted ones from 2.86); Ag has 6 O at 2.40–2.84 Å; Sb has 6 O at 1.94–2.05 Å.
By those neighbours, the Rb polyhedra share edges with one another and form isolated groups; the Li polyhedra share corners with one another and form isolated groups; no two Tl share an anion; the Ag polyhedra share edges with one another and form isolated groups; the Sb polyhedra share corners and edges with one another and form sheets. All the bonds between cations and anions together form a three-dimensional network.

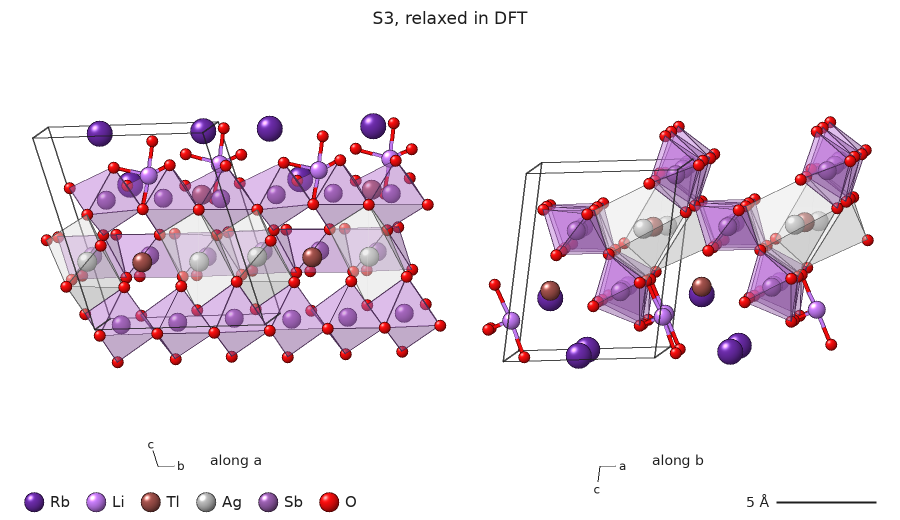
S3, relaxed in DFT, seen along a (left) and along b (right), with its conventional cell outlined. Polyhedra are drawn round Ag and Sb, and the bonds of Rb and Tl are left out.

Volume 14.40 Å³/atom. Energy +2.4 meV/atom above DFT's lowest, where the learned potential had +0.7 above its own lowest of these.
On the final k-mesh, 3×3×3, the largest force is 0.034 eV/Å.
The gap is 2.06 eV, and the smallest direct one 2.17 eV.
The valence top lies at k = (0.333, 0.333, 0.333) in the calculated cell's axes, and is 45% O p, 33% Tl s and 18% Ag d. Its inverse masses along x, y and z are 0.23, 0.28 and 0.19 per electron mass.
The conduction bottom lies at k = (0.000, 0.000, 0.000) in the calculated cell's axes, and is 33% O p, 32% Sb s, 14% O s, 9% Tl s and 4% Sb d. Its inverse masses along x, y and z are 0.58, 1.71 and 0.85 per electron mass.
The relaxation and the bands in r²SCAN+rVV10 took 24987 s on 16 CPU cores (Intel(R) Xeon(R) Processor @ 2.80GHz), not counting earlier runs of it.
In our DFT code, on that code's own k-mesh, r²SCAN without rVV10 gives a gap of 2.09 eV and the hybrid with 25.4% exact exchange 3.86 eV. That share is 1/ε∞, with ε∞ = 3.94 from r²SCAN's linear response for F1-1, since this one's own ε∞ wasn't calculated. Adding the shift gives 3.83 eV.
The density of states per eV and atom, smeared by 0.1 eV, against the energy in eV from the valence top. An orbital's share counts only what lies in the atoms' spheres. Energies with no states are left out. Columns: total, O p, Rb d, Ag d, Sb s, Sb p, Sb d.
-8.0: 0.15 0.05 0.00 0.00 0.04 0.01 0.00
-7.8: 0.10 0.04 0.00 0.00 0.02 0.01 0.00
-7.6: 0.09 0.03 0.00 0.00 0.02 0.01 0.00
-7.4: 0.09 0.03 0.00 0.00 0.02 0.01 0.00
-7.2: 0.07 0.03 0.00 0.00 0.01 0.01 0.00
-7.0: 0.08 0.03 0.00 0.00 0.01 0.01 0.00
-6.8: 0.04 0.02 0.00 0.00 0.00 0.01 0.00
-6.6: 0.07 0.03 0.00 0.00 0.00 0.01 0.00
-6.4: 0.17 0.08 0.00 0.00 0.00 0.03 0.00
-6.2: 0.28 0.13 0.00 0.00 0.01 0.05 0.00
-6.0: 0.23 0.11 0.00 0.00 0.01 0.04 0.00
-5.8: 0.26 0.12 0.00 0.00 0.01 0.04 0.00
-5.6: 0.44 0.21 0.00 0.00 0.01 0.07 0.01
-5.4: 0.55 0.27 0.00 0.00 0.01 0.09 0.01
-5.2: 0.47 0.23 0.00 0.00 0.00 0.07 0.01
-5.0: 0.51 0.25 0.00 0.00 0.00 0.07 0.01
-4.8: 0.37 0.19 0.00 0.00 0.00 0.05 0.01
-4.6: 0.37 0.19 0.00 0.00 0.00 0.05 0.01
-4.4: 0.45 0.25 0.00 0.00 0.00 0.06 0.01
-4.2: 0.50 0.27 0.00 0.01 0.00 0.05 0.02
-4.0: 0.51 0.28 0.00 0.01 0.00 0.04 0.02
-3.8: 0.46 0.25 0.00 0.01 0.00 0.03 0.01
-3.6: 0.37 0.20 0.00 0.01 0.00 0.02 0.01
-3.4: 0.41 0.23 0.00 0.01 0.00 0.02 0.01
-3.2: 0.44 0.25 0.00 0.02 0.00 0.01 0.02
-3.0: 0.53 0.31 0.00 0.04 0.00 0.02 0.02
-2.8: 0.70 0.41 0.00 0.06 0.00 0.02 0.03
-2.6: 0.90 0.53 0.00 0.09 0.00 0.01 0.04
-2.4: 1.12 0.67 0.00 0.12 0.00 0.01 0.05
-2.2: 1.21 0.75 0.00 0.13 0.00 0.01 0.05
-2.0: 1.12 0.69 0.00 0.13 0.00 0.01 0.04
-1.8: 1.00 0.58 0.00 0.17 0.00 0.00 0.03
-1.6: 0.90 0.52 0.00 0.16 0.00 0.00 0.02
-1.4: 0.92 0.53 0.00 0.18 0.00 0.00 0.01
-1.2: 0.82 0.51 0.00 0.10 0.00 0.00 0.01
-1.0: 0.77 0.47 0.00 0.10 0.00 0.00 0.01
-0.8: 0.55 0.31 0.00 0.13 0.00 0.00 0.00
-0.6: 0.53 0.25 0.00 0.19 0.00 0.00 0.00
-0.4: 0.42 0.18 0.00 0.17 0.00 0.00 0.00
-0.2: 0.15 0.06 0.00 0.04 0.00 0.00 0.00
0.0: 0.14 0.05 0.00 0.02 0.00 0.00 0.00
0.2: 0.01 0.00 0.00 0.00 0.00 0.00 0.00
2.0: 0.02 0.00 0.00 0.00 0.00 0.00 0.00
2.2: 0.04 0.01 0.00 0.00 0.01 0.00 0.00
2.4: 0.06 0.02 0.00 0.00 0.01 0.00 0.00
2.6: 0.08 0.02 0.00 0.00 0.02 0.00 0.00
2.8: 0.06 0.02 0.00 0.00 0.01 0.00 0.00
3.0: 0.06 0.02 0.00 0.00 0.01 0.00 0.00
3.2: 0.07 0.02 0.00 0.00 0.01 0.00 0.00
3.4: 0.10 0.03 0.00 0.00 0.02 0.00 0.00
3.6: 0.17 0.05 0.00 0.00 0.03 0.00 0.00
3.8: 0.15 0.04 0.00 0.00 0.03 0.00 0.00
4.0: 0.26 0.08 0.00 0.00 0.06 0.01 0.00
4.2: 0.26 0.08 0.00 0.00 0.06 0.01 0.00
4.4: 0.24 0.07 0.00 0.00 0.04 0.01 0.00
4.6: 0.27 0.07 0.00 0.00 0.05 0.01 0.00
4.8: 0.29 0.08 0.00 0.00 0.05 0.01 0.00
5.0: 0.19 0.05 0.00 0.00 0.03 0.01 0.00
5.2: 0.22 0.06 0.00 0.00 0.04 0.02 0.00
5.4: 0.24 0.06 0.00 0.00 0.03 0.02 0.00
5.6: 0.22 0.05 0.00 0.00 0.03 0.02 0.00
5.8: 0.17 0.05 0.00 0.00 0.03 0.01 0.00
6.0: 0.21 0.04 0.01 0.00 0.02 0.02 0.00
6.2: 0.23 0.03 0.01 0.00 0.01 0.02 0.00
6.4: 0.23 0.03 0.01 0.00 0.01 0.03 0.00
6.6: 0.25 0.03 0.01 0.00 0.00 0.03 0.00
6.8: 0.21 0.02 0.01 0.00 0.00 0.04 0.00
7.0: 0.16 0.02 0.01 0.00 0.00 0.03 0.00
7.2: 0.13 0.01 0.01 0.00 0.00 0.02 0.00
7.4: 0.15 0.02 0.01 0.00 0.00 0.03 0.00
7.6: 0.34 0.04 0.02 0.00 0.00 0.06 0.00
7.8: 0.35 0.04 0.03 0.00 0.00 0.06 0.00
8.0: 0.35 0.04 0.04 0.00 0.00 0.06 0.00
8.2: 0.34 0.04 0.03 0.00 0.00 0.05 0.00
8.4: 0.38 0.05 0.04 0.00 0.00 0.06 0.00
8.6: 0.38 0.06 0.04 0.00 0.00 0.07 0.00
8.8: 0.36 0.05 0.04 0.00 0.00 0.06 0.00
9.0: 0.38 0.06 0.04 0.00 0.00 0.07 0.00
9.2: 0.39 0.06 0.04 0.00 0.00 0.07 0.00
9.4: 0.42 0.06 0.05 0.00 0.00 0.08 0.00
9.6: 0.46 0.08 0.06 0.00 0.00 0.08 0.00
9.8: 0.45 0.08 0.05 0.00 0.00 0.09 0.00
10.0: 0.43 0.08 0.05 0.00 0.00 0.09 0.01
10.2: 0.38 0.07 0.04 0.00 0.00 0.08 0.01

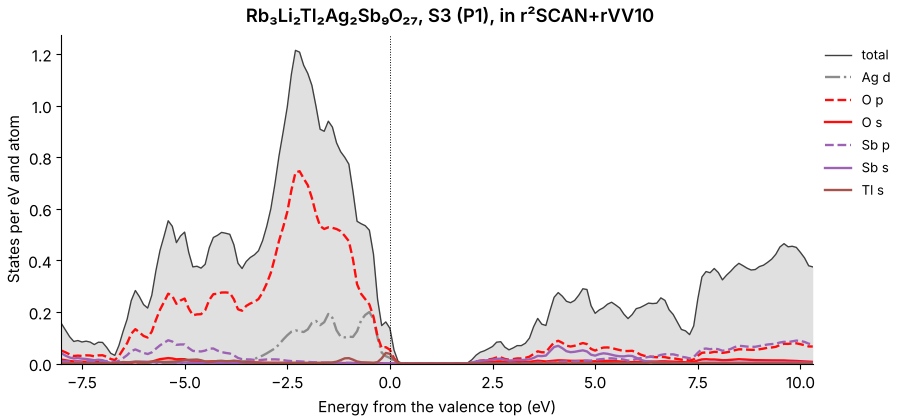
Density of states of S3, smeared by 0.1 eV. The gap on the k-mesh is 2.06 eV. The valence top has most weight on O p, and the conduction bottom on O p. No bands along a path were calculated for this cell of 45 atoms.

S6, an ordered state, has 45 atoms in the cell that was calculated.
Its relaxation, from the learned potential's structure, with the volume in Å³/atom, the pressure in GPa, the largest force in eV/Å and the energy in meV/atom above the last step's:
14.397 +2.73 0.359 +2.59
14.682 +1.35 0.357 +2.09
14.585 +0.17 0.050 +0.05
14.596 -0.01 0.053 +0.05
14.592 -0.21 0.029 +0.01
14.592 -0.03 0.023 +0.01
14.306 +1.39 0.040 +1.13
14.578 +0.06 0.014 0.00
Relaxed:
P1; a 8.478, b 9.068, c 9.547, α 86.8, β 81.1, γ 64.8
Rb 0.487 0.303 0.011
Rb 0.228 0.147 0.306
Rb 0.491 0.708 0.029
Li 0.015 0.980 0.258
Li 0.623 0.451 0.631
Tl 0.153 0.566 0.316
Tl 0.775 0.775 0.701
Ag 0.895 0.055 0.666
Ag 0.924 0.391 0.663
Sb 0.986 0.179 0.996
Sb 0.697 0.271 0.363
Sb 0.311 0.406 0.669
Sb 0.986 0.510 0.000
Sb 0.699 0.604 0.359
Sb 0.309 0.743 0.664
Sb 0.985 0.843 0.996
Sb 0.697 0.936 0.360
Sb 0.320 0.070 0.669
O 0.838 0.044 0.436
O 0.224 0.952 0.557
O 0.895 0.199 0.204
O 0.403 0.198 0.775
O 0.830 0.076 0.955
O 0.545 0.322 0.546
O 0.145 0.278 0.035
O 0.572 0.159 0.283
O 0.077 0.490 0.792
O 0.823 0.384 0.454
O 0.228 0.280 0.557
O 0.899 0.528 0.205
O 0.412 0.529 0.770
O 0.825 0.411 0.957
O 0.544 0.654 0.545
O 0.148 0.612 0.032
O 0.576 0.490 0.281
O 0.079 0.823 0.792
O 0.832 0.713 0.436
O 0.221 0.615 0.562
O 0.900 0.866 0.205
O 0.403 0.862 0.774
O 0.823 0.742 0.972
O 0.545 0.987 0.541
O 0.138 0.949 0.050
O 0.571 0.826 0.280
O 0.081 0.151 0.790
Rb has 6 O at 2.74–3.11 Å; Li has 4 O at 1.83–2.11 Å; Tl has 5 or 6 O at 2.55–3.05 Å; Ag has 4 or 5 O at 2.31–2.73 Å (uncounted ones from 2.79); Sb has 6 O at 1.94–2.07 Å.
By those neighbours, the Rb polyhedra share corners and edges with one another and form isolated groups; no two Li share an anion; the Tl polyhedra share corners with one another and form isolated groups; the Ag polyhedra share corners with one another and form isolated groups; the Sb polyhedra share corners and edges with one another and form sheets. All the bonds between cations and anions together form a three-dimensional network.

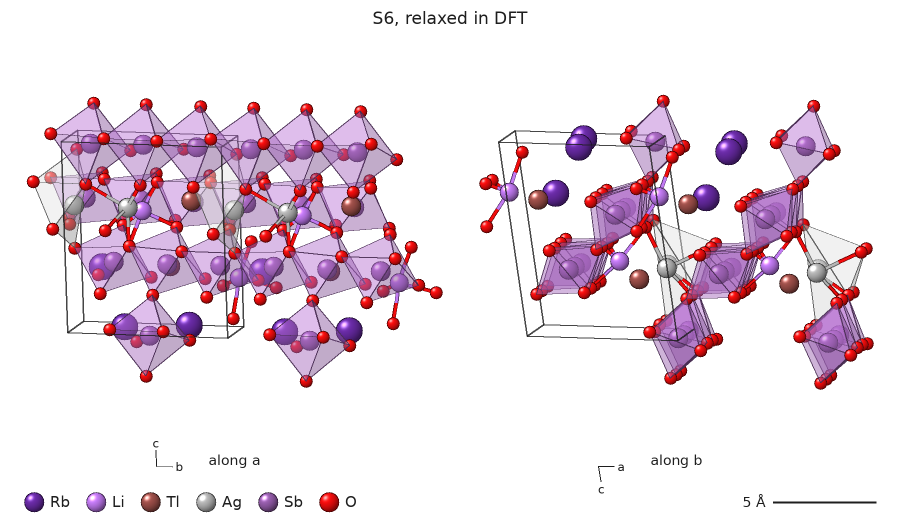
S6, relaxed in DFT, seen along a (left) and along b (right), with its conventional cell outlined. Polyhedra are drawn round Ag and Sb where four to nine neighbours enclose it, and the bonds of Rb and Tl are left out.

Volume 14.58 Å³/atom. Energy +3.3 meV/atom above DFT's lowest, where the learned potential had +1.2 above its own lowest of these.
On the final k-mesh, 3×3×3, the largest force is 0.005 eV/Å.
The gap is 2.05 eV, and the smallest direct one 2.07 eV.
The valence top lies at k = (0.333, 0.333, 0.000) in the calculated cell's axes, and is 52% O p, 27% Tl s and 16% Ag d. Its inverse masses along x, y and z are 0.06, 0.21 and -0.01 per electron mass.
The conduction bottom lies at k = (0.000, 0.000, 0.000) in the calculated cell's axes, and is 32% O p, 30% Sb s, 14% O s, 11% Tl s and 4% Sb d. Its inverse masses along x, y and z are 0.91, 1.35 and 0.98 per electron mass.
The relaxation and the bands in r²SCAN+rVV10 took 3750 s on 16 CPU cores (AMD EPYC), not counting earlier runs of it.
In our DFT code, on that code's own k-mesh, r²SCAN without rVV10 gives a gap of 2.07 eV and the hybrid with 25.4% exact exchange 3.86 eV. That share is 1/ε∞, with ε∞ = 3.94 from r²SCAN's linear response for F1-1, since this one's own ε∞ wasn't calculated. Adding the shift gives 3.84 eV.
The density of states per eV and atom, smeared by 0.1 eV, against the energy in eV from the valence top. An orbital's share counts only what lies in the atoms' spheres. Energies with no states are left out. Columns: total, O p, Rb d, Ag d, Sb s, Sb p, Sb d.
-8.0: 0.19 0.06 0.00 0.00 0.05 0.01 0.00
-7.8: 0.12 0.04 0.00 0.00 0.03 0.01 0.00
-7.6: 0.08 0.03 0.00 0.00 0.02 0.01 0.00
-7.4: 0.09 0.03 0.00 0.00 0.02 0.01 0.00
-7.2: 0.08 0.03 0.00 0.00 0.01 0.01 0.00
-7.0: 0.08 0.03 0.00 0.00 0.01 0.01 0.00
-6.8: 0.05 0.02 0.00 0.00 0.00 0.01 0.00
-6.6: 0.01 0.00 0.00 0.00 0.00 0.00 0.00
-6.4: 0.12 0.06 0.00 0.00 0.01 0.02 0.00
-6.2: 0.28 0.13 0.00 0.00 0.01 0.06 0.00
-6.0: 0.26 0.12 0.00 0.00 0.01 0.05 0.00
-5.8: 0.24 0.12 0.00 0.00 0.00 0.04 0.00
-5.6: 0.43 0.20 0.00 0.01 0.00 0.07 0.01
-5.4: 0.53 0.25 0.00 0.01 0.00 0.08 0.01
-5.2: 0.52 0.25 0.00 0.01 0.00 0.08 0.01
-5.0: 0.53 0.26 0.00 0.00 0.00 0.08 0.01
-4.8: 0.43 0.21 0.00 0.01 0.00 0.06 0.01
-4.6: 0.34 0.17 0.00 0.01 0.00 0.04 0.01
-4.4: 0.50 0.26 0.00 0.01 0.00 0.06 0.02
-4.2: 0.51 0.27 0.00 0.01 0.00 0.05 0.01
-4.0: 0.56 0.30 0.00 0.02 0.00 0.05 0.02
-3.8: 0.44 0.24 0.00 0.02 0.00 0.03 0.01
-3.6: 0.39 0.21 0.00 0.02 0.00 0.02 0.01
-3.4: 0.46 0.25 0.00 0.03 0.00 0.02 0.02
-3.2: 0.44 0.23 0.00 0.05 0.00 0.01 0.01
-3.0: 0.53 0.29 0.00 0.07 0.00 0.02 0.02
-2.8: 0.69 0.38 0.00 0.10 0.00 0.02 0.03
-2.6: 0.94 0.52 0.00 0.14 0.00 0.02 0.04
-2.4: 0.99 0.54 0.00 0.17 0.00 0.01 0.04
-2.2: 1.11 0.66 0.00 0.15 0.00 0.01 0.05
-2.0: 1.18 0.73 0.00 0.12 0.00 0.01 0.05
-1.8: 1.09 0.64 0.00 0.18 0.00 0.01 0.03
-1.6: 0.98 0.61 0.00 0.12 0.00 0.00 0.02
-1.4: 0.80 0.52 0.00 0.09 0.00 0.00 0.01
-1.2: 0.70 0.45 0.00 0.08 0.00 0.00 0.01
-1.0: 0.84 0.55 0.00 0.10 0.00 0.00 0.01
-0.8: 0.59 0.35 0.00 0.11 0.00 0.00 0.01
-0.6: 0.51 0.25 0.00 0.13 0.00 0.00 0.00
-0.4: 0.46 0.22 0.00 0.12 0.00 0.00 0.00
-0.2: 0.09 0.04 0.00 0.02 0.00 0.00 0.00
0.0: 0.17 0.07 0.00 0.02 0.00 0.00 0.00
0.2: 0.01 0.01 0.00 0.00 0.00 0.00 0.00
2.0: 0.01 0.00 0.00 0.00 0.00 0.00 0.00
2.2: 0.05 0.01 0.00 0.00 0.01 0.00 0.00
2.4: 0.08 0.02 0.00 0.00 0.01 0.00 0.00
2.6: 0.08 0.02 0.00 0.00 0.01 0.00 0.00
2.8: 0.04 0.01 0.00 0.00 0.01 0.00 0.00
3.0: 0.08 0.02 0.00 0.00 0.02 0.00 0.00
3.2: 0.12 0.03 0.00 0.00 0.02 0.00 0.00
3.4: 0.11 0.03 0.00 0.00 0.01 0.00 0.00
3.6: 0.09 0.02 0.00 0.00 0.02 0.00 0.00
3.8: 0.20 0.05 0.00 0.00 0.04 0.00 0.00
4.0: 0.22 0.06 0.00 0.00 0.04 0.00 0.00
4.2: 0.24 0.07 0.00 0.00 0.05 0.00 0.00
4.4: 0.32 0.10 0.00 0.00 0.07 0.01 0.00
4.6: 0.28 0.09 0.00 0.00 0.06 0.01 0.00
4.8: 0.19 0.06 0.00 0.00 0.05 0.01 0.00
5.0: 0.18 0.05 0.00 0.00 0.04 0.01 0.00
5.2: 0.15 0.05 0.00 0.00 0.03 0.01 0.00
5.4: 0.18 0.05 0.00 0.00 0.04 0.01 0.00
5.6: 0.18 0.04 0.00 0.00 0.03 0.01 0.00
5.8: 0.21 0.05 0.00 0.00 0.03 0.01 0.00
6.0: 0.26 0.06 0.00 0.00 0.03 0.02 0.00
6.2: 0.23 0.03 0.01 0.00 0.01 0.03 0.00
6.4: 0.21 0.02 0.01 0.00 0.00 0.03 0.00
6.6: 0.30 0.03 0.02 0.00 0.00 0.04 0.00
6.8: 0.20 0.02 0.01 0.00 0.00 0.03 0.00
7.0: 0.18 0.02 0.01 0.00 0.00 0.02 0.00
7.2: 0.20 0.02 0.01 0.00 0.00 0.03 0.00
7.4: 0.23 0.03 0.01 0.00 0.00 0.03 0.00
7.6: 0.26 0.03 0.02 0.00 0.00 0.04 0.00
7.8: 0.30 0.04 0.02 0.00 0.00 0.05 0.00
8.0: 0.37 0.05 0.03 0.00 0.00 0.06 0.00
8.2: 0.37 0.04 0.04 0.00 0.00 0.06 0.00
8.4: 0.35 0.05 0.04 0.00 0.00 0.06 0.00
8.6: 0.38 0.05 0.04 0.00 0.00 0.07 0.00
8.8: 0.38 0.06 0.04 0.00 0.00 0.07 0.00
9.0: 0.38 0.06 0.04 0.00 0.00 0.07 0.00
9.2: 0.38 0.06 0.05 0.00 0.00 0.07 0.00
9.4: 0.42 0.07 0.05 0.00 0.00 0.08 0.00
9.6: 0.45 0.07 0.05 0.00 0.00 0.08 0.00
9.8: 0.46 0.08 0.06 0.00 0.00 0.08 0.01
10.0: 0.44 0.07 0.05 0.00 0.00 0.08 0.00
10.2: 0.42 0.07 0.06 0.00 0.00 0.07 0.00
10.4: 0.38 0.06 0.05 0.00 0.00 0.07 0.01

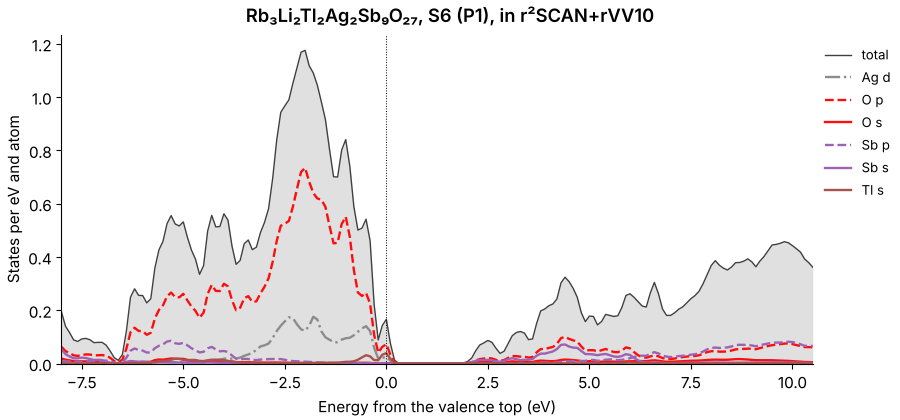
Density of states of S6, smeared by 0.1 eV. The gap on the k-mesh is 2.05 eV. The valence top has most weight on O p, and the conduction bottom on O p. No bands along a path were calculated for this cell of 45 atoms.

S68, an ordered state of polymorph S6, has 45 atoms in the cell that was calculated.
Relaxed:
P1; a 8.762, b 8.924, c 9.735, α 87.1, β 79.1, γ 61.7
Rb 0.245 0.283 0.989
Rb 0.638 0.166 0.683
Rb 0.772 0.731 0.962
Li 0.027 0.962 0.754
Li 0.941 0.417 0.381
Tl 0.272 0.570 0.677
Tl 0.645 0.471 0.315
Ag 0.071 0.021 0.362
Ag 0.436 0.842 0.266
Sb 0.832 0.182 0.007
Sb 0.038 0.269 0.645
Sb 0.280 0.401 0.332
Sb 0.500 0.511 0.999
Sb 0.702 0.599 0.643
Sb 0.946 0.737 0.336
Sb 0.170 0.850 0.009
Sb 0.375 0.930 0.637
Sb 0.614 0.069 0.328
O 0.136 0.021 0.575
O 0.810 0.965 0.439
O 0.918 0.194 0.804
O 0.413 0.175 0.226
O 0.075 0.097 0.050
O 0.143 0.306 0.457
O 0.591 0.262 0.964
O 0.269 0.170 0.711
O 0.414 0.494 0.202
O 0.820 0.356 0.561
O 0.481 0.297 0.438
O 0.574 0.529 0.799
O 0.070 0.505 0.236
O 0.743 0.432 0.039
O 0.815 0.641 0.462
O 0.254 0.604 0.967
O 0.925 0.507 0.722
O 0.084 0.832 0.209
O 0.478 0.689 0.565
O 0.150 0.628 0.437
O 0.248 0.865 0.803
O 0.748 0.842 0.227
O 0.416 0.763 0.049
O 0.472 0.972 0.448
O 0.932 0.933 0.953
O 0.595 0.841 0.714
O 0.753 0.166 0.208
Rb has 6 or 8 O at 2.68–3.24 Å; Li has 4 O at 1.85–2.05 Å; Tl has 5 O at 2.40–2.96 Å (uncounted ones from 2.96); Ag has 3 O at 2.25–2.69 Å; Sb has 6 O at 1.96–2.06 Å.
By those neighbours, the Rb polyhedra share corners and edges with one another and form isolated groups; no two Li share an anion; the Tl polyhedra share corners with one another and form isolated groups; no two Ag share an anion; the Sb polyhedra share corners and edges with one another and form sheets. All the bonds between cations and anions together form a three-dimensional network.
Volume 14.61 Å³/atom. Energy +5.9 meV/atom above DFT's lowest, where the learned potential had +3.8 above its own lowest of these.
On the final k-mesh, 3×3×3, the largest force is 0.012 eV/Å.
The gap is 2.05 eV, and the smallest direct one 2.19 eV.
The valence top lies at k = (-0.333, 0.333, 0.333) in the calculated cell's axes, and is 43% O p, 34% Ag d and 18% Tl s. Its inverse masses along x, y and z are 0.34, 0.16 and 0.06 per electron mass.
The conduction bottom lies at k = (0.000, 0.000, 0.000) in the calculated cell's axes, and is 32% O p, 30% Sb s, 14% O s, 10% Tl s and 4% Sb d. Its inverse masses along x, y and z are 1.06, 1.34 and 0.89 per electron mass.
The relaxation and the bands in r²SCAN+rVV10 took 6075 s on 16 CPU cores (AMD EPYC), not counting earlier runs of it.
In our DFT code, on that code's own k-mesh, r²SCAN without rVV10 gives a gap of 2.06 eV and the hybrid with 25.4% exact exchange 3.87 eV. That share is 1/ε∞, with ε∞ = 3.94 from r²SCAN's linear response for F1-1, since this one's own ε∞ wasn't calculated. Adding the shift gives 3.86 eV.

S7, an ordered state, has 45 atoms in the cell that was calculated.
Its relaxation, from the learned potential's structure, with the volume in Å³/atom, the pressure in GPa, the largest force in eV/Å and the energy in meV/atom above the last step's:
14.416 +2.74 0.366 +2.58
14.662 +1.51 0.366 +2.05
14.612 +0.08 0.085 +0.02
14.578 -0.13 0.133 +0.20
14.587 -0.06 0.078 +0.02
14.594 -0.05 0.023 0.00
Relaxed:
P1; a 8.046, b 9.069, c 10.197, α 110.6, β 91.4, γ 107.6
Rb 0.521 0.348 0.012
Rb 0.777 0.775 0.310
Rb 0.511 0.945 0.035
Li 0.992 0.075 0.260
Li 0.379 0.985 0.632
Tl 0.850 0.405 0.317
Tl 0.231 0.590 0.702
Ag 0.116 0.220 0.670
Ag 0.078 0.840 0.664
Sb 0.014 0.800 0.002
Sb 0.305 0.025 0.367
Sb 0.697 0.250 0.667
Sb 0.020 0.470 0.000
Sb 0.301 0.687 0.359
Sb 0.690 0.912 0.669
Sb 0.022 0.136 0.995
Sb 0.313 0.359 0.363
Sb 0.684 0.577 0.673
O 0.166 0.184 0.439
O 0.774 0.722 0.560
O 0.104 0.913 0.210
O 0.601 0.428 0.777
O 0.177 0.992 0.958
O 0.460 0.137 0.548
O 0.857 0.605 0.038
O 0.432 0.191 0.285
O 0.928 0.361 0.793
O 0.179 0.856 0.456
O 0.782 0.398 0.563
O 0.102 0.573 0.206
O 0.592 0.094 0.770
O 0.180 0.671 0.973
O 0.459 0.804 0.545
O 0.860 0.270 0.032
O 0.427 0.859 0.284
O 0.926 0.025 0.790
O 0.173 0.515 0.436
O 0.782 0.059 0.560
O 0.116 0.244 0.202
O 0.599 0.767 0.778
O 0.178 0.329 0.955
O 0.456 0.470 0.549
O 0.867 0.952 0.053
O 0.436 0.529 0.284
O 0.919 0.697 0.797
Rb has 6 or 7 O at 2.75–3.28 Å; Li has 4 O at 1.84–2.11 Å; Tl has 5 O at 2.55–3.03 Å (uncounted ones from 3.09); Ag has 4 or 5 O at 2.33–2.70 Å (uncounted ones from 2.80); Sb has 6 O at 1.94–2.07 Å.
By those neighbours, the Rb polyhedra share corners and edges with one another and form isolated groups; no two Li share an anion; the Tl polyhedra share corners with one another and form isolated groups; the Ag polyhedra share corners with one another and form isolated groups; the Sb polyhedra share corners and edges with one another and form sheets. All the bonds between cations and anions together form a three-dimensional network.

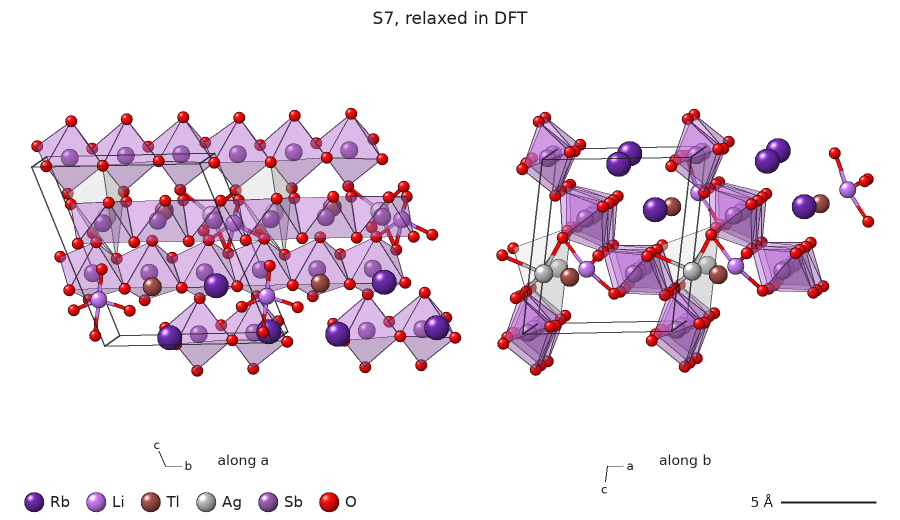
S7, relaxed in DFT, seen along a (left) and along b (right), with its conventional cell outlined. Polyhedra are drawn round Ag and Sb where four to nine neighbours enclose it, and the bonds of Rb and Tl are left out.

Volume 14.59 Å³/atom. Energy +3.4 meV/atom above DFT's lowest, where the learned potential had +1.2 above its own lowest of these.
On the final k-mesh, 3×3×3, the largest force is 0.027 eV/Å.
The gap is 1.96 eV, and the smallest direct one 2.05 eV.
The valence top lies at k = (0.333, 0.333, 0.333) in the calculated cell's axes, and is 49% O p, 27% Tl s and 19% Ag d. Its inverse masses along x, y and z are 0.12, 0.09 and 0.41 per electron mass.
The conduction bottom lies at k = (0.000, 0.000, 0.000) in the calculated cell's axes, and is 31% O p, 30% Sb s, 14% O s, 10% Tl s and 4% Sb d. Its inverse masses along x, y and z are 0.92, 1.33 and 1.10 per electron mass.
The relaxation and the bands in r²SCAN+rVV10 took 24625 s on 16 CPU cores (AMD EPYC).
In our DFT code, on that code's own k-mesh, r²SCAN without rVV10 gives a gap of 1.98 eV and the hybrid with 25.4% exact exchange 3.77 eV. That share is 1/ε∞, with ε∞ = 3.94 from r²SCAN's linear response for F1-1, since this one's own ε∞ wasn't calculated. Adding the shift gives 3.75 eV.
The density of states per eV and atom, smeared by 0.1 eV, against the energy in eV from the valence top. An orbital's share counts only what lies in the atoms' spheres. Energies with no states are left out. Columns: total, O p, Rb d, Ag d, Sb s, Sb p, Sb d.
-8.0: 0.15 0.05 0.00 0.00 0.04 0.01 0.00
-7.8: 0.10 0.03 0.00 0.00 0.02 0.01 0.00
-7.6: 0.09 0.03 0.00 0.00 0.02 0.01 0.00
-7.4: 0.09 0.03 0.00 0.00 0.02 0.01 0.00
-7.2: 0.08 0.03 0.00 0.00 0.01 0.01 0.00
-7.0: 0.07 0.03 0.00 0.00 0.01 0.01 0.00
-6.8: 0.03 0.01 0.00 0.00 0.00 0.01 0.00
-6.6: 0.02 0.01 0.00 0.00 0.00 0.00 0.00
-6.4: 0.21 0.10 0.00 0.00 0.01 0.04 0.00
-6.2: 0.26 0.13 0.00 0.00 0.01 0.05 0.00
-6.0: 0.25 0.12 0.00 0.00 0.01 0.05 0.00
-5.8: 0.31 0.15 0.00 0.00 0.00 0.05 0.00
-5.6: 0.44 0.21 0.00 0.01 0.00 0.07 0.01
-5.4: 0.56 0.27 0.00 0.01 0.00 0.09 0.01
-5.2: 0.53 0.25 0.00 0.01 0.00 0.07 0.01
-5.0: 0.48 0.24 0.00 0.00 0.00 0.07 0.01
-4.8: 0.39 0.20 0.00 0.00 0.00 0.05 0.01
-4.6: 0.35 0.18 0.00 0.01 0.00 0.04 0.01
-4.4: 0.56 0.30 0.00 0.01 0.00 0.06 0.02
-4.2: 0.50 0.27 0.00 0.01 0.00 0.05 0.01
-4.0: 0.58 0.31 0.00 0.02 0.00 0.05 0.02
-3.8: 0.37 0.20 0.00 0.02 0.00 0.02 0.01
-3.6: 0.42 0.23 0.00 0.03 0.00 0.02 0.01
-3.4: 0.42 0.23 0.00 0.03 0.00 0.01 0.01
-3.2: 0.48 0.26 0.00 0.06 0.00 0.01 0.02
-3.0: 0.58 0.32 0.00 0.07 0.00 0.02 0.02
-2.8: 0.79 0.44 0.00 0.11 0.00 0.02 0.03
-2.6: 0.93 0.51 0.00 0.15 0.00 0.01 0.04
-2.4: 1.04 0.57 0.00 0.17 0.00 0.01 0.04
-2.2: 1.14 0.70 0.00 0.13 0.00 0.01 0.05
-2.0: 1.13 0.69 0.00 0.14 0.00 0.01 0.04
-1.8: 1.10 0.63 0.00 0.19 0.00 0.01 0.03
-1.6: 0.98 0.62 0.00 0.12 0.00 0.00 0.02
-1.4: 0.72 0.47 0.00 0.08 0.00 0.00 0.01
-1.2: 0.82 0.53 0.00 0.09 0.00 0.00 0.01
-1.0: 0.78 0.50 0.00 0.10 0.00 0.00 0.01
-0.8: 0.47 0.27 0.00 0.09 0.00 0.00 0.00
-0.6: 0.51 0.25 0.00 0.14 0.00 0.00 0.00
-0.4: 0.32 0.16 0.00 0.08 0.00 0.00 0.00
-0.2: 0.07 0.03 0.00 0.01 0.00 0.00 0.00
0.0: 0.16 0.07 0.00 0.03 0.00 0.00 0.00
0.2: 0.01 0.00 0.00 0.00 0.00 0.00 0.00
2.0: 0.02 0.00 0.00 0.00 0.00 0.00 0.00
2.2: 0.07 0.02 0.00 0.00 0.01 0.00 0.00
2.4: 0.08 0.02 0.00 0.00 0.01 0.00 0.00
2.6: 0.07 0.02 0.00 0.00 0.01 0.00 0.00
2.8: 0.04 0.01 0.00 0.00 0.01 0.00 0.00
3.0: 0.09 0.02 0.00 0.00 0.02 0.00 0.00
3.2: 0.14 0.03 0.00 0.00 0.02 0.00 0.00
3.4: 0.09 0.02 0.00 0.00 0.01 0.00 0.00
3.6: 0.16 0.04 0.00 0.00 0.03 0.00 0.00
3.8: 0.19 0.05 0.00 0.00 0.03 0.00 0.00
4.0: 0.23 0.06 0.00 0.00 0.04 0.00 0.00
4.2: 0.28 0.09 0.00 0.00 0.07 0.01 0.00
4.4: 0.28 0.09 0.00 0.00 0.06 0.01 0.00
4.6: 0.28 0.09 0.00 0.00 0.06 0.01 0.00
4.8: 0.17 0.05 0.00 0.00 0.04 0.01 0.00
5.0: 0.17 0.05 0.00 0.00 0.03 0.01 0.00
5.2: 0.16 0.05 0.00 0.00 0.04 0.01 0.00
5.4: 0.18 0.05 0.00 0.00 0.03 0.01 0.00
5.6: 0.17 0.04 0.00 0.00 0.03 0.01 0.00
5.8: 0.25 0.06 0.00 0.00 0.04 0.02 0.00
6.0: 0.26 0.05 0.01 0.00 0.03 0.02 0.00
6.2: 0.22 0.02 0.01 0.00 0.01 0.03 0.00
6.4: 0.26 0.03 0.01 0.00 0.00 0.04 0.00
6.6: 0.26 0.03 0.02 0.00 0.00 0.04 0.00
6.8: 0.17 0.02 0.01 0.00 0.00 0.03 0.00
7.0: 0.16 0.02 0.01 0.00 0.00 0.02 0.00
7.2: 0.25 0.03 0.01 0.00 0.00 0.03 0.00
7.4: 0.24 0.03 0.01 0.00 0.00 0.03 0.00
7.6: 0.27 0.03 0.02 0.00 0.00 0.04 0.00
7.8: 0.32 0.04 0.03 0.00 0.00 0.05 0.00
8.0: 0.38 0.05 0.04 0.00 0.00 0.06 0.00
8.2: 0.33 0.04 0.04 0.00 0.00 0.05 0.00
8.4: 0.38 0.05 0.04 0.00 0.00 0.07 0.00
8.6: 0.39 0.06 0.04 0.00 0.00 0.07 0.00
8.8: 0.38 0.05 0.04 0.00 0.00 0.07 0.00
9.0: 0.36 0.05 0.04 0.00 0.00 0.07 0.00
9.2: 0.41 0.06 0.05 0.00 0.00 0.07 0.00
9.4: 0.42 0.07 0.05 0.00 0.00 0.07 0.00
9.6: 0.45 0.07 0.05 0.00 0.00 0.08 0.00
9.8: 0.46 0.07 0.06 0.00 0.00 0.08 0.01
10.0: 0.43 0.07 0.05 0.00 0.00 0.08 0.01
10.2: 0.41 0.07 0.05 0.00 0.00 0.07 0.01

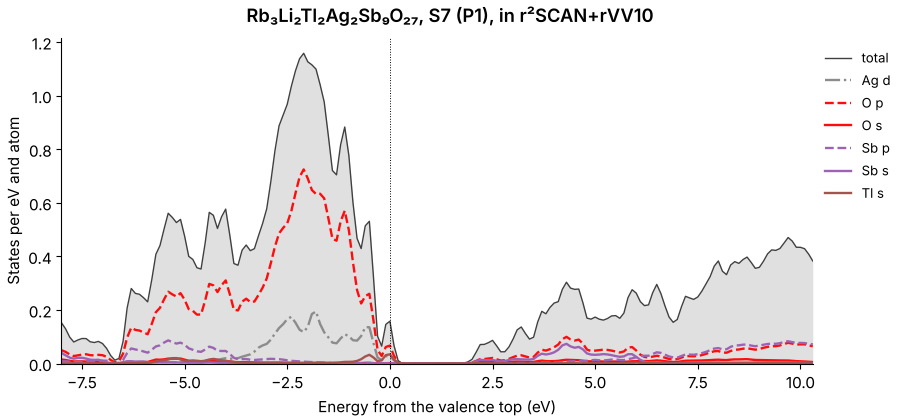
Density of states of S7, smeared by 0.1 eV. The gap on the k-mesh is 1.96 eV. The valence top has most weight on O p, and the conduction bottom on O p. No bands along a path were calculated for this cell of 45 atoms.
